# The electronic structure of ZrTa2In3F23, state by state

The nominal charges in ZrTa2In3F23 are Zr +4, Ta +5, In +3 and F -1. A search with a learned interatomic potential found its low states, of which a few were chosen to stand for the rest. The states were relaxed in DFT (VASP 6.6.1, r²SCAN+rVV10, PAW, a cutoff of 600 eV, no spin-orbit coupling and no U), keeping their symmetry. They were picked by the potential's energies, as the lowest states of the close polymorphs and of some unlike ones, with samples of the orderings, so some low states are left out. The relaxations used a coarser k-mesh than the final energies and bands. A structure is given by its space group, its conventional cell in Å and degrees, and one atom of each site, with its Wyckoff position and fractional coordinates. Wave vectors and meshes refer to the primitive cell that was calculated, which isn't always the one printed. An atom's neighbours are those within 1.2 times the distance of its nearest, with each distance scaled by the two atoms' covalent radii, and any within the sum of those radii.

F1-1, one ordering of polymorph F1, has 58 atoms in the cell that was calculated.
Its relaxation, from the learned potential's structure, with the volume in Å³/atom, the pressure in GPa, the largest force in eV/Å and the energy in meV/atom above the last step's:
14.378 +1.85 0.426 +2.74
14.093 +2.25 0.441 +2.19
13.994 -0.08 0.212 +0.51
14.123 -0.22 0.083 +0.15
14.137 +0.34 0.140 +0.14
14.178 -0.12 0.024 +0.11
14.104 +0.06 0.056 +0.03
14.115 +0.11 0.045 +0.04
14.116 -0.03 0.044 +0.02
14.104 0.00 0.033 0.00
Relaxed:
P1; a 5.289, b 9.760, c 16.424, α 100.8, β 98.7, γ 94.7
Zr 0.544 0.167 0.337
Zr 0.061 0.702 0.344
Ta 0.868 0.575 0.888
Ta 0.183 0.432 0.618
Ta 0.414 0.102 0.891
Ta 0.693 0.937 0.636
In 0.432 0.422 0.033
In 0.657 0.568 0.468
In 0.993 0.322 0.190
In 0.948 0.959 0.037
In 0.131 0.030 0.467
In 0.518 0.804 0.179
F 0.993 0.768 0.954
F 0.730 0.536 0.991
F 0.668 0.407 0.143
F 0.863 0.118 0.126
F 0.131 0.341 0.081
F 0.193 0.534 0.948
F 0.764 0.387 0.845
F 0.559 0.643 0.858
F 0.547 0.875 0.720
F 0.592 0.746 0.563
F 0.952 0.449 0.512
F 0.294 0.588 0.411
F 0.738 0.570 0.343
F 0.515 0.363 0.399
F 0.410 0.417 0.712
F 0.013 0.609 0.798
F 0.467 0.470 0.556
F 0.822 0.278 0.288
F 0.121 0.520 0.257
F 0.326 0.241 0.240
F 0.183 0.625 0.647
F 0.962 0.715 0.474
F 0.325 0.856 0.427
F 0.198 0.080 0.987
F 0.216 0.929 0.848
F 0.244 0.911 0.120
F 0.366 0.610 0.108
F 0.716 0.821 0.083
F 0.608 0.969 0.958
F 0.308 0.135 0.784
F 0.250 0.280 0.914
F 0.887 0.391 0.660
F 0.172 0.235 0.565
F 0.838 0.988 0.538
F 0.893 0.159 0.412
F 0.220 0.041 0.319
F 0.869 0.878 0.374
F 0.736 0.102 0.858
F 0.627 0.238 0.994
F 0.011 0.883 0.670
F 0.339 0.765 0.277
F 0.645 0.006 0.252
F 0.841 0.722 0.230
F 0.773 0.122 0.691
F 0.366 0.988 0.580
F 0.471 0.143 0.457
Zr has 7 or 8 F at 1.98–2.25 Å; Ta has 6 or 7 F at 1.84–2.11 Å; In has 6 or 7 F at 2.04–2.30 Å.
By those neighbours, no two Zr share an anion; no two Ta share an anion; the In polyhedra share corners with one another and form isolated groups and sheets. All the bonds between cations and anions together form sheets.

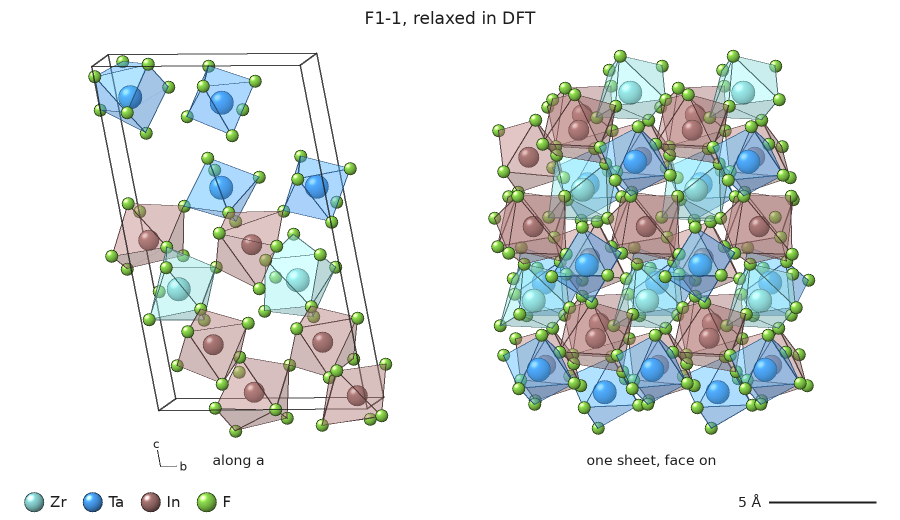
F1-1, relaxed in DFT, seen along a (left) and as one sheet, face on (right), with its conventional cell outlined. Polyhedra are drawn round Zr, Ta and In.

Volume 14.10 Å³/atom. Energy +6.2 meV/atom above DFT's lowest, where the learned potential had 0.0 above its own lowest of these.
On the final k-mesh, 5×3×2, the largest force is 0.034 eV/Å.
The gap is 5.58 eV, and the smallest direct one 5.59 eV.
The valence top lies at k = (-0.400, 0.333, 0.500) in the calculated cell's axes, and is 99% F p. Its inverse masses along x, y and z are 0.02, 0.03 and 0.01 per electron mass.
The conduction bottom lies at k = (0.000, 0.000, 0.000) in the calculated cell's axes, and is 63% In s, 15% F p, 11% F s and 7% Ta d. Its inverse masses along x, y and z are 1.19, 1.36 and 0.10 per electron mass.
The relaxation and the bands in r²SCAN+rVV10 took 12765 s on 16 CPU cores (AMD EPYC).
In our DFT code, on that code's own k-mesh, r²SCAN without rVV10 gives a gap of 5.63 eV and the hybrid with 38.9% exact exchange 9.99 eV. That share is 1/ε∞, with ε∞ = 2.57 from r²SCAN's linear response for S218, since this one's own ε∞ wasn't calculated. Adding the shift gives 9.93 eV.
The density of states per eV and atom, smeared by 0.1 eV, against the energy in eV from the valence top. An orbital's share counts only what lies in the atoms' spheres. Energies with no states are left out. Columns: total, F p, Zr d, In s, In p, Ta d.
-5.6: 0.03 0.02 0.00 0.01 0.00 0.00
-5.4: 0.33 0.20 0.00 0.06 0.00 0.02
-5.2: 0.31 0.19 0.00 0.05 0.00 0.02
-5.0: 0.02 0.01 0.00 0.00 0.00 0.00
-4.8: 0.08 0.05 0.00 0.01 0.00 0.01
-4.6: 0.31 0.20 0.00 0.03 0.01 0.02
-4.4: 0.37 0.25 0.00 0.01 0.01 0.04
-4.2: 0.45 0.30 0.00 0.01 0.01 0.05
-4.0: 0.54 0.37 0.00 0.01 0.02 0.03
-3.8: 0.56 0.37 0.00 0.01 0.01 0.04
-3.6: 0.74 0.49 0.00 0.01 0.02 0.06
-3.4: 0.87 0.58 0.01 0.00 0.02 0.08
-3.2: 0.86 0.58 0.01 0.00 0.02 0.06
-3.0: 0.69 0.47 0.01 0.00 0.02 0.03
-2.8: 0.68 0.48 0.01 0.00 0.01 0.02
-2.6: 0.78 0.56 0.01 0.00 0.01 0.02
-2.4: 1.00 0.74 0.01 0.00 0.01 0.02
-2.2: 1.20 0.90 0.01 0.00 0.01 0.01
-2.0: 1.41 1.08 0.01 0.00 0.01 0.01
-1.8: 1.49 1.16 0.00 0.00 0.01 0.01
-1.6: 1.48 1.17 0.00 0.00 0.01 0.01
-1.4: 1.70 1.38 0.00 0.00 0.00 0.01
-1.2: 1.60 1.30 0.00 0.00 0.00 0.00
-1.0: 1.57 1.29 0.00 0.00 0.00 0.00
-0.8: 1.40 1.17 0.00 0.00 0.00 0.00
-0.6: 1.25 1.05 0.00 0.00 0.00 0.00
-0.4: 1.00 0.85 0.00 0.00 0.00 0.00
-0.2: 0.67 0.57 0.00 0.00 0.00 0.00
0.0: 0.38 0.33 0.00 0.00 0.00 0.00
0.2: 0.02 0.02 0.00 0.00 0.00 0.00
5.6: 0.02 0.00 0.00 0.01 0.00 0.00
5.8: 0.09 0.01 0.00 0.03 0.00 0.04
6.0: 0.30 0.05 0.00 0.03 0.00 0.18
6.2: 0.54 0.09 0.00 0.04 0.00 0.33
6.4: 0.63 0.11 0.00 0.05 0.00 0.38
6.6: 0.37 0.06 0.01 0.07 0.00 0.17
6.8: 0.36 0.06 0.05 0.08 0.00 0.11
7.0: 0.28 0.05 0.07 0.06 0.00 0.06
7.2: 0.27 0.04 0.11 0.04 0.00 0.02
7.4: 0.21 0.04 0.07 0.05 0.00 0.01
7.6: 0.11 0.02 0.02 0.04 0.00 0.01
7.8: 0.18 0.04 0.03 0.07 0.00 0.01
8.0: 0.07 0.02 0.01 0.03 0.00 0.00
8.2: 0.08 0.01 0.03 0.01 0.00 0.00
8.4: 0.16 0.02 0.05 0.01 0.00 0.04
8.6: 0.14 0.02 0.03 0.01 0.00 0.05
8.8: 0.22 0.03 0.12 0.01 0.00 0.01
9.0: 0.10 0.01 0.05 0.00 0.00 0.00
9.2: 0.13 0.02 0.06 0.00 0.00 0.02
9.4: 0.20 0.03 0.05 0.00 0.01 0.05
9.6: 0.26 0.03 0.06 0.01 0.01 0.07
9.8: 0.21 0.03 0.04 0.01 0.01 0.06
10.0: 0.22 0.03 0.07 0.00 0.01 0.02
10.2: 0.25 0.03 0.05 0.00 0.02 0.04
10.4: 0.27 0.04 0.02 0.01 0.02 0.08
10.6: 0.31 0.05 0.01 0.01 0.02 0.10
10.8: 0.30 0.04 0.01 0.01 0.02 0.08
11.0: 0.34 0.05 0.01 0.01 0.02 0.11
11.2: 0.30 0.05 0.01 0.01 0.02 0.07
11.4: 0.29 0.05 0.01 0.02 0.03 0.04
11.6: 0.25 0.04 0.01 0.01 0.02 0.03
11.8: 0.22 0.03 0.00 0.01 0.03 0.02
12.0: 0.22 0.03 0.00 0.01 0.03 0.01
12.2: 0.23 0.03 0.00 0.01 0.04 0.01
12.4: 0.24 0.04 0.00 0.01 0.04 0.01
12.6: 0.26 0.04 0.00 0.01 0.04 0.01
12.8: 0.23 0.03 0.00 0.01 0.03 0.01
13.0: 0.21 0.03 0.00 0.01 0.03 0.01
13.2: 0.25 0.04 0.00 0.01 0.04 0.01
13.4: 0.28 0.04 0.00 0.01 0.05 0.01
13.6: 0.30 0.04 0.00 0.00 0.05 0.01
13.8: 0.32 0.04 0.00 0.01 0.06 0.01
14.0: 0.23 0.03 0.00 0.00 0.04 0.00

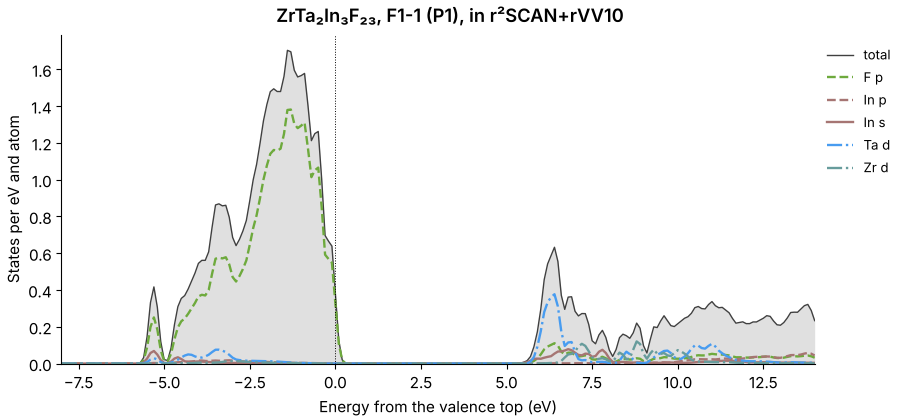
Density of states of F1-1, smeared by 0.1 eV. The gap on the k-mesh is 5.58 eV. The valence top has most weight on F p, and the conduction bottom on In s. No bands along a path were calculated for this cell of 58 atoms.

F1-SQS, a special quasirandom structure of polymorph F1, has 58 atoms in the cell that was calculated.
The relaxation didn't finish. Its last structure:
P1; a 5.264, b 9.848, c 16.452, α 101.6, β 98.5, γ 95.0
Zr 0.635 0.569 0.467
Zr 0.964 0.955 0.041
Ta 0.871 0.569 0.889
Ta 0.163 0.434 0.621
Ta 0.429 0.108 0.888
Ta 0.682 0.942 0.628
In 0.438 0.423 0.039
In 0.007 0.322 0.198
In 0.549 0.164 0.339
In 0.133 0.025 0.454
In 0.545 0.807 0.189
In 0.067 0.703 0.337
F 0.001 0.766 0.959
F 0.732 0.532 0.991
F 0.675 0.397 0.144
F 0.872 0.116 0.117
F 0.134 0.340 0.084
F 0.192 0.527 0.949
F 0.758 0.385 0.840
F 0.569 0.646 0.864
F 0.535 0.892 0.716
F 0.559 0.744 0.562
F 0.919 0.451 0.518
F 0.275 0.586 0.417
F 0.730 0.577 0.351
F 0.513 0.372 0.399
F 0.392 0.426 0.717
F 0.028 0.615 0.804
F 0.445 0.475 0.556
F 0.821 0.287 0.291
F 0.145 0.519 0.256
F 0.315 0.221 0.232
F 0.173 0.627 0.650
F 0.938 0.707 0.492
F 0.322 0.849 0.433
F 0.229 0.064 0.992
F 0.240 0.933 0.849
F 0.231 0.897 0.121
F 0.387 0.618 0.107
F 0.699 0.835 0.078
F 0.659 0.976 0.954
F 0.307 0.148 0.786
F 0.238 0.270 0.922
F 0.869 0.402 0.667
F 0.156 0.242 0.570
F 0.835 0.983 0.533
F 0.905 0.165 0.414
F 0.229 0.020 0.322
F 0.853 0.869 0.371
F 0.746 0.111 0.852
F 0.640 0.242 0.990
F 0.992 0.881 0.666
F 0.386 0.757 0.283
F 0.661 0.012 0.241
F 0.879 0.722 0.215
F 0.782 0.125 0.685
F 0.357 0.997 0.579
F 0.468 0.155 0.464
Zr has 6 or 7 F at 1.94–2.20 Å; Ta has 6 or 7 F at 1.83–2.24 Å; In has 6 or 7 F at 1.98–2.30 Å.
By those neighbours, no two Zr share an anion; no two Ta share an anion; the In polyhedra share corners and edges with one another and form sheets. All the bonds between cations and anions together form sheets.
Volume 14.14 Å³/atom. Energy +38.8 meV/atom above DFT's lowest, where the learned potential had +34.9 above its own lowest of these.
On the final k-mesh, 5×3×2, the largest force is 0.060 eV/Å.
The gap is 4.42 eV, and direct.
The valence top lies at k = (0.000, 0.000, 0.000) in the calculated cell's axes, and is 98% F p. Its inverse masses along x, y and z are 0.07, 0.04 and 0.00 per electron mass.
The conduction bottom lies at k = (0.000, 0.000, 0.000) in the calculated cell's axes, and is 43% Ta d, 28% In s, 16% F p, 5% Zr d and 4% F s. Its inverse masses along x, y and z are 0.43, 0.54 and 0.03 per electron mass.
The relaxation and the bands in r²SCAN+rVV10 took 26946 s on 16 CPU cores (Intel(R) Xeon(R) Processor @ 2.80GHz).
In our DFT code, on that code's own k-mesh, r²SCAN without rVV10 gives a gap of 4.44 eV and the hybrid with 38.9% exact exchange 8.64 eV. That share is 1/ε∞, with ε∞ = 2.57 from r²SCAN's linear response for S218, since this one's own ε∞ wasn't calculated. Adding the shift gives 8.62 eV.

F2-1, one ordering of polymorph F2, has 58 atoms in the cell that was calculated.
Its relaxation, from the learned potential's structure, with the volume in Å³/atom, the pressure in GPa, the largest force in eV/Å and the energy in meV/atom above the last step's:
14.341 +1.88 0.437 +3.75
14.056 +2.20 0.434 +3.06
13.982 +0.28 0.127 +1.08
13.828 -0.34 0.285 +1.09
13.895 +0.30 0.215 +0.67
14.038 -0.60 0.285 +1.00
13.943 -0.23 0.175 +0.46
14.002 -0.25 0.154 +0.52
13.939 -0.24 0.243 +0.31
13.758 -0.06 0.171 +0.26
13.757 +0.08 0.230 +0.11
13.818 +0.14 0.092 +0.10
13.780 -0.04 0.203 +0.06
13.867 +0.03 0.535 +0.31
13.777 -0.10 0.122 +0.05
13.741 +0.15 0.189 +0.08
13.724 +0.20 0.070 +0.02
13.750 +0.06 0.154 +0.05
13.764 -0.03 0.055 0.00
The relaxation didn't finish. Its last structure:
P1; a 5.247, b 9.759, c 16.033, α 80.3, β 80.6, γ 87.0
Zr 0.815 0.196 0.665
Zr 0.287 0.670 0.672
Ta 0.068 0.603 0.131
Ta 0.417 0.412 0.372
Ta 0.509 0.121 0.123
Ta 0.920 0.902 0.376
In 0.625 0.439 0.982
In 0.816 0.525 0.544
In 0.212 0.324 0.824
In 0.114 0.971 0.978
In 0.342 0.061 0.535
In 0.695 0.823 0.831
F 0.998 0.786 0.063
F 0.288 0.551 0.024
F 0.495 0.422 0.868
F 0.281 0.126 0.888
F 0.979 0.364 0.937
F 0.797 0.549 0.073
F 0.154 0.423 0.179
F 0.364 0.684 0.146
F 0.166 0.858 0.287
F 0.955 0.719 0.449
F 0.702 0.018 0.758
F 0.978 0.654 0.612
F 0.557 0.518 0.681
F 0.012 0.381 0.633
F 0.144 0.318 0.351
F 0.852 0.644 0.226
F 0.183 0.466 0.473
F 0.461 0.255 0.727
F 0.100 0.519 0.764
F 0.909 0.241 0.782
F 0.313 0.581 0.315
F 0.683 0.493 0.423
F 0.482 0.652 0.547
F 0.834 0.105 0.031
F 0.665 0.954 0.167
F 0.820 0.928 0.917
F 0.738 0.633 0.909
F 0.331 0.836 0.903
F 0.402 0.981 0.050
F 0.480 0.153 0.235
F 0.679 0.303 0.106
F 0.659 0.381 0.280
F 0.506 0.231 0.441
F 0.662 0.950 0.473
F 0.628 0.335 0.573
F 0.152 0.086 0.666
F 0.271 0.864 0.601
F 0.149 0.116 0.150
F 0.406 0.250 0.016
F 0.643 0.831 0.340
F 0.043 0.779 0.757
F 0.637 0.064 0.606
F 0.537 0.754 0.734
F 0.879 0.083 0.324
F 0.172 0.968 0.440
F 0.029 0.193 0.532
Zr has 7 or 8 F at 2.00–2.25 Å; Ta has 6 or 7 F at 1.84–2.09 Å; In has 6 to 8 F at 2.03–2.39 Å.
By those neighbours, no two Zr share an anion; no two Ta share an anion; the In polyhedra share corners with one another and form isolated groups and sheets. All the bonds between cations and anions together form sheets.

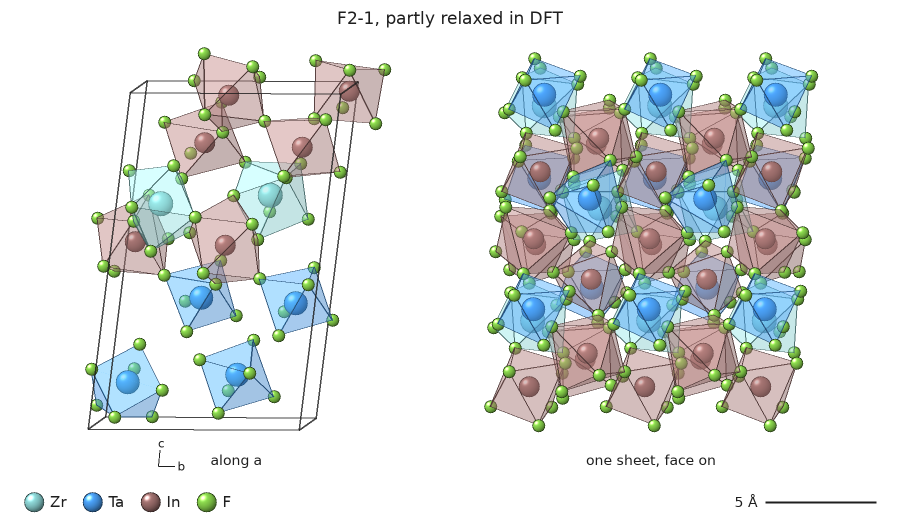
F2-1, partly relaxed in DFT, seen along a (left) and as one sheet, face on (right), with its conventional cell outlined. Polyhedra are drawn round Zr, Ta and In.

Volume 13.76 Å³/atom. Energy +6.2 meV/atom above DFT's lowest, where the learned potential had +1.0 above its own lowest of these.
On the final k-mesh, 5×3×2, the largest force is 0.054 eV/Å.
The gap is 5.53 eV, and the smallest direct one 5.57 eV.
The valence top lies at k = (0.400, 0.000, 0.500) in the calculated cell's axes, and is 98% F p. Its inverse masses along x, y and z are 0.06, 0.02 and 0.01 per electron mass.
The conduction bottom lies at k = (0.000, 0.000, 0.000) in the calculated cell's axes, and is 63% In s, 15% F p, 10% F s and 6% Ta d. Its inverse masses along x, y and z are 1.20, 1.32 and 0.13 per electron mass.
The relaxation and the bands in r²SCAN+rVV10 took 12679 s on 16 CPU cores (AMD EPYC).
In our DFT code, on that code's own k-mesh, r²SCAN without rVV10 gives a gap of 5.59 eV and the hybrid with 38.9% exact exchange 9.89 eV. That share is 1/ε∞, with ε∞ = 2.57 from r²SCAN's linear response for S218, since this one's own ε∞ wasn't calculated. Adding the shift gives 9.83 eV.
The bands nearest the valence top, in eV from it:
Γ: -0.34 -0.31 -0.28 -0.27 -0.13 -0.08 -0.06 -0.04 5.53 5.96 6.05 6.16 6.18 6.25 6.28 6.41
X: -0.36 -0.34 -0.29 -0.24 -0.13 -0.07 -0.06 -0.04 5.83 6.01 6.06 6.15 6.18 6.23 6.26 6.34
Y: -0.36 -0.32 -0.27 -0.19 -0.12 -0.09 -0.03 0.00 5.92 6.00 6.13 6.19 6.26 6.31 6.42 6.48
Z: -0.34 -0.31 -0.28 -0.27 -0.13 -0.08 -0.05 -0.04 5.54 5.96 6.05 6.16 6.19 6.24 6.27 6.41
R: -0.36 -0.31 -0.28 -0.20 -0.12 -0.07 -0.03 0.00 5.91 6.00 6.12 6.18 6.24 6.32 6.42 6.50
T: -0.36 -0.32 -0.27 -0.19 -0.12 -0.09 -0.03 0.00 5.92 6.00 6.13 6.19 6.26 6.31 6.42 6.49
U: -0.36 -0.34 -0.29 -0.24 -0.13 -0.07 -0.06 -0.04 5.83 6.01 6.06 6.15 6.18 6.22 6.28 6.34
V: -0.36 -0.31 -0.28 -0.20 -0.12 -0.07 -0.03 0.00 5.91 6.00 6.12 6.18 6.24 6.32 6.42 6.50
0.2 of the way from Γ to X: -0.34 -0.32 -0.28 -0.27 -0.13 -0.08 -0.06 -0.04 5.55 5.96 6.05 6.16 6.18 6.25 6.29 6.41
0.4 of the way from Γ to X: -0.35 -0.32 -0.28 -0.26 -0.13 -0.08 -0.06 -0.04 5.61 5.96 6.05 6.17 6.18 6.25 6.30 6.42
0.6 of the way from Γ to X: -0.37 -0.33 -0.28 -0.25 -0.13 -0.07 -0.06 -0.04 5.70 5.97 6.05 6.17 6.19 6.24 6.32 6.39
0.8 of the way from Γ to X: -0.37 -0.33 -0.29 -0.25 -0.13 -0.07 -0.06 -0.04 5.79 5.99 6.05 6.17 6.18 6.24 6.29 6.34
0.2 of the way from Y to Γ: -0.36 -0.32 -0.28 -0.19 -0.12 -0.09 -0.03 0.00 5.91 6.00 6.13 6.18 6.25 6.31 6.41 6.42
0.4 of the way from Y to Γ: -0.36 -0.32 -0.28 -0.21 -0.12 -0.08 -0.04 -0.01 5.88 5.99 6.13 6.16 6.22 6.28 6.31 6.42
0.6 of the way from Y to Γ: -0.36 -0.31 -0.28 -0.23 -0.13 -0.08 -0.05 -0.02 5.75 5.98 6.07 6.15 6.21 6.25 6.30 6.42
0.8 of the way from Y to Γ: -0.35 -0.30 -0.28 -0.26 -0.13 -0.08 -0.05 -0.04 5.59 5.96 6.05 6.15 6.20 6.25 6.29 6.42
0.2 of the way from Γ to Z: -0.34 -0.31 -0.28 -0.27 -0.13 -0.08 -0.06 -0.04 5.53 5.96 6.05 6.16 6.18 6.25 6.28 6.41
0.4 of the way from Γ to Z: -0.34 -0.31 -0.28 -0.27 -0.13 -0.08 -0.06 -0.04 5.53 5.96 6.05 6.16 6.18 6.25 6.28 6.41
0.6 of the way from Γ to Z: -0.34 -0.31 -0.28 -0.27 -0.13 -0.08 -0.06 -0.04 5.54 5.96 6.05 6.16 6.19 6.24 6.28 6.41
0.8 of the way from Γ to Z: -0.34 -0.31 -0.28 -0.27 -0.13 -0.08 -0.05 -0.04 5.54 5.96 6.05 6.16 6.19 6.24 6.27 6.41
0.2 of the way from R to Γ: -0.37 -0.31 -0.28 -0.20 -0.12 -0.07 -0.03 0.00 5.91 6.01 6.13 6.18 6.24 6.32 6.42 6.50
0.4 of the way from R to Γ: -0.38 -0.31 -0.27 -0.22 -0.12 -0.07 -0.04 -0.01 5.90 6.01 6.14 6.18 6.24 6.31 6.33 6.42
0.6 of the way from R to Γ: -0.37 -0.30 -0.27 -0.25 -0.13 -0.08 -0.05 -0.03 5.81 5.99 6.07 6.15 6.21 6.26 6.31 6.42
0.8 of the way from R to Γ: -0.36 -0.30 -0.28 -0.26 -0.13 -0.08 -0.05 -0.04 5.61 5.96 6.05 6.16 6.19 6.25 6.29 6.42
0.2 of the way from Γ to T: -0.35 -0.30 -0.28 -0.26 -0.13 -0.08 -0.05 -0.04 5.59 5.96 6.05 6.16 6.19 6.25 6.29 6.42
0.4 of the way from Γ to T: -0.36 -0.31 -0.28 -0.23 -0.13 -0.08 -0.05 -0.02 5.75 5.98 6.07 6.15 6.21 6.25 6.31 6.42
0.6 of the way from Γ to T: -0.37 -0.33 -0.28 -0.21 -0.12 -0.08 -0.04 -0.01 5.88 5.99 6.14 6.16 6.22 6.27 6.32 6.42
0.8 of the way from Γ to T: -0.36 -0.32 -0.28 -0.19 -0.12 -0.09 -0.03 0.00 5.91 6.00 6.13 6.19 6.25 6.31 6.41 6.42
0.2 of the way from U to Γ: -0.37 -0.33 -0.29 -0.25 -0.13 -0.07 -0.06 -0.04 5.79 5.99 6.05 6.17 6.18 6.24 6.29 6.34
0.4 of the way from U to Γ: -0.37 -0.33 -0.28 -0.25 -0.13 -0.08 -0.06 -0.04 5.70 5.97 6.05 6.17 6.19 6.25 6.31 6.40
0.6 of the way from U to Γ: -0.35 -0.33 -0.28 -0.26 -0.13 -0.08 -0.06 -0.04 5.61 5.96 6.05 6.17 6.18 6.25 6.30 6.42
0.8 of the way from U to Γ: -0.34 -0.32 -0.28 -0.27 -0.13 -0.08 -0.06 -0.04 5.55 5.96 6.05 6.16 6.18 6.25 6.29 6.41
0.2 of the way from Γ to V: -0.36 -0.30 -0.28 -0.26 -0.13 -0.08 -0.05 -0.04 5.61 5.96 6.05 6.16 6.20 6.25 6.29 6.42
0.4 of the way from Γ to V: -0.37 -0.30 -0.27 -0.25 -0.13 -0.07 -0.05 -0.03 5.81 5.99 6.07 6.15 6.21 6.26 6.30 6.42
0.6 of the way from Γ to V: -0.38 -0.31 -0.27 -0.22 -0.12 -0.07 -0.04 -0.01 5.90 6.00 6.14 6.17 6.24 6.31 6.32 6.42
0.8 of the way from Γ to V: -0.37 -0.31 -0.28 -0.20 -0.12 -0.07 -0.03 0.00 5.91 6.01 6.13 6.18 6.24 6.32 6.42 6.50
The density of states per eV and atom, smeared by 0.1 eV, against the energy in eV from the valence top. An orbital's share counts only what lies in the atoms' spheres. Energies with no states are left out. Columns: total, F p, Zr d, In s, In p, Ta d.
-5.6: 0.03 0.02 0.00 0.01 0.00 0.00
-5.4: 0.34 0.21 0.00 0.06 0.00 0.02
-5.2: 0.30 0.18 0.00 0.05 0.00 0.02
-5.0: 0.02 0.01 0.00 0.00 0.00 0.00
-4.8: 0.16 0.10 0.00 0.02 0.00 0.01
-4.6: 0.29 0.18 0.00 0.03 0.01 0.02
-4.4: 0.36 0.24 0.00 0.01 0.01 0.04
-4.2: 0.46 0.31 0.00 0.01 0.01 0.04
-4.0: 0.51 0.34 0.00 0.01 0.01 0.04
-3.8: 0.66 0.43 0.01 0.01 0.02 0.05
-3.6: 0.74 0.49 0.01 0.01 0.02 0.06
-3.4: 0.85 0.57 0.01 0.00 0.02 0.07
-3.2: 0.85 0.57 0.01 0.00 0.02 0.06
-3.0: 0.71 0.49 0.01 0.00 0.01 0.04
-2.8: 0.71 0.50 0.01 0.00 0.01 0.02
-2.6: 0.86 0.62 0.01 0.00 0.01 0.02
-2.4: 0.98 0.73 0.01 0.00 0.01 0.01
-2.2: 1.14 0.86 0.01 0.00 0.01 0.01
-2.0: 1.41 1.08 0.00 0.00 0.01 0.01
-1.8: 1.50 1.17 0.00 0.00 0.01 0.01
-1.6: 1.51 1.19 0.00 0.00 0.01 0.01
-1.4: 1.63 1.32 0.00 0.00 0.00 0.01
-1.2: 1.57 1.28 0.00 0.00 0.00 0.00
-1.0: 1.62 1.35 0.00 0.00 0.00 0.00
-0.8: 1.41 1.18 0.00 0.00 0.00 0.00
-0.6: 1.12 0.94 0.00 0.00 0.00 0.00
-0.4: 0.97 0.82 0.00 0.00 0.00 0.00
-0.2: 0.61 0.52 0.00 0.00 0.00 0.00
0.0: 0.44 0.38 0.00 0.00 0.00 0.00
0.2: 0.02 0.02 0.00 0.00 0.00 0.00
5.6: 0.02 0.00 0.00 0.01 0.00 0.00
5.8: 0.12 0.02 0.00 0.03 0.00 0.05
6.0: 0.32 0.05 0.00 0.02 0.00 0.20
6.2: 0.53 0.09 0.00 0.04 0.00 0.32
6.4: 0.52 0.09 0.01 0.06 0.00 0.29
6.6: 0.46 0.08 0.03 0.07 0.00 0.22
6.8: 0.35 0.06 0.05 0.06 0.00 0.12
7.0: 0.39 0.06 0.11 0.07 0.00 0.07
7.2: 0.22 0.04 0.07 0.05 0.00 0.02
7.4: 0.16 0.03 0.05 0.04 0.00 0.01
7.6: 0.11 0.02 0.02 0.05 0.00 0.01
7.8: 0.17 0.04 0.02 0.08 0.00 0.01
8.0: 0.06 0.01 0.01 0.03 0.00 0.00
8.2: 0.01 0.00 0.00 0.00 0.00 0.00
8.4: 0.13 0.02 0.06 0.00 0.00 0.01
8.6: 0.28 0.04 0.10 0.01 0.01 0.07
8.8: 0.15 0.02 0.06 0.01 0.00 0.02
9.0: 0.15 0.02 0.08 0.01 0.00 0.00
9.2: 0.24 0.03 0.12 0.01 0.01 0.02
9.4: 0.20 0.03 0.06 0.00 0.01 0.05
9.6: 0.18 0.03 0.01 0.00 0.00 0.09
9.8: 0.13 0.02 0.02 0.00 0.00 0.04
10.0: 0.22 0.03 0.06 0.01 0.01 0.03
10.2: 0.27 0.03 0.06 0.01 0.02 0.05
10.4: 0.31 0.04 0.03 0.01 0.02 0.09
10.6: 0.31 0.05 0.01 0.01 0.02 0.09
10.8: 0.32 0.05 0.01 0.01 0.02 0.10
11.0: 0.28 0.04 0.01 0.01 0.02 0.09
11.2: 0.30 0.05 0.01 0.01 0.03 0.07
11.4: 0.24 0.04 0.01 0.01 0.02 0.03
11.6: 0.23 0.04 0.01 0.01 0.03 0.02
11.8: 0.23 0.04 0.00 0.01 0.03 0.02
12.0: 0.20 0.03 0.00 0.01 0.03 0.01
12.2: 0.24 0.04 0.00 0.01 0.04 0.01
12.4: 0.23 0.04 0.00 0.01 0.04 0.01
12.6: 0.24 0.04 0.00 0.01 0.04 0.01
12.8: 0.23 0.03 0.00 0.01 0.04 0.01
13.0: 0.25 0.04 0.00 0.01 0.04 0.01
13.2: 0.28 0.04 0.00 0.01 0.05 0.01
13.4: 0.31 0.04 0.00 0.01 0.06 0.01
13.6: 0.32 0.05 0.00 0.01 0.06 0.01
13.8: 0.32 0.05 0.00 0.00 0.07 0.01
14.0: 0.32 0.05 0.00 0.00 0.06 0.01

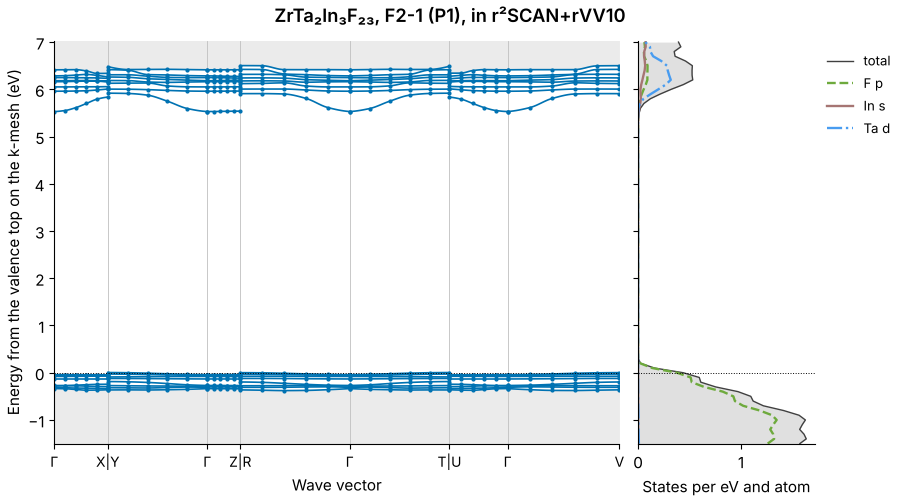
Bands and density of states of F2-1, in its cell of 58 atoms. The gap is 5.53 eV and indirect. The valence top lies at k = (0.40, 0.00, 0.50) in the calculated cell's axes with most weight on F p, and the conduction bottom at Γ with most on In s. Dots are calculated levels and lines join them in order of energy; only 16 bands round the valence top were kept, and any others lie in the grey areas.

F2-3, an ordering of polymorph F2, has 58 atoms in the cell that was calculated.
Its relaxation, from the learned potential's structure, with the volume in Å³/atom, the pressure in GPa, the largest force in eV/Å and the energy in meV/atom above the last step's:
14.319 +1.85 0.459 +3.89
14.034 +2.24 0.454 +3.15
13.869 +0.66 0.129 +1.35
13.944 -0.55 0.324 +1.21
13.969 -0.51 0.269 +0.80
13.845 -0.02 0.155 +0.61
13.789 +0.12 0.121 +0.40
13.787 -0.20 0.271 +0.27
13.700 -0.35 0.396 +0.43
13.759 +0.10 0.257 +0.19
13.700 -0.10 0.458 +0.16
13.747 +0.08 0.302 +0.22
13.780 -0.18 0.442 +0.17
13.717 -0.02 0.111 +0.01
13.717 +0.13 0.104 +0.03
13.737 +0.24 0.080 -0.03
13.949 -0.34 0.336 +1.03
13.777 +0.01 0.106 +0.01
13.766 -0.10 0.020 -0.02
13.737 +0.03 0.079 -0.02
13.463 +0.44 0.079 +0.43
13.735 +0.07 0.013 -0.03
13.777 +0.05 0.028 -0.02
13.735 -0.01 0.013 -0.01
14.012 -0.64 0.068 +0.39
13.771 -0.10 0.016 0.00
Relaxed:
P1; a 5.239, b 9.783, c 16.022, α 98.6, β 99.2, γ 93.1
Zr 0.648 0.527 0.452
Zr 0.519 0.191 0.333
Ta 0.804 0.605 0.870
Ta 0.214 0.408 0.627
Ta 0.370 0.122 0.877
Ta 0.706 0.898 0.625
In 0.393 0.439 0.018
In 0.966 0.327 0.176
In 0.909 0.972 0.024
In 0.125 0.054 0.464
In 0.468 0.820 0.170
In 0.035 0.679 0.322
F 0.943 0.788 0.938
F 0.689 0.552 0.976
F 0.634 0.421 0.133
F 0.835 0.128 0.114
F 0.081 0.361 0.062
F 0.131 0.549 0.926
F 0.663 0.428 0.820
F 0.495 0.688 0.854
F 0.552 0.855 0.714
F 0.597 0.712 0.553
F 0.546 0.019 0.241
F 0.394 0.643 0.395
F 0.756 0.518 0.331
F 0.365 0.380 0.368
F 0.509 0.316 0.649
F 0.927 0.643 0.774
F 0.360 0.462 0.526
F 0.815 0.260 0.276
F 0.131 0.519 0.235
F 0.311 0.242 0.219
F 0.372 0.578 0.684
F 0.902 0.492 0.574
F 0.955 0.661 0.460
F 0.134 0.103 0.968
F 0.176 0.954 0.832
F 0.263 0.929 0.083
F 0.351 0.631 0.089
F 0.755 0.836 0.095
F 0.553 0.984 0.950
F 0.286 0.155 0.765
F 0.217 0.303 0.893
F 0.056 0.378 0.717
F 0.057 0.229 0.557
F 0.860 0.945 0.525
F 0.797 0.338 0.431
F 0.177 0.087 0.331
F 0.169 0.865 0.401
F 0.703 0.120 0.849
F 0.577 0.250 0.984
F 0.019 0.827 0.658
F 0.160 0.789 0.231
F 0.762 0.064 0.394
F 0.688 0.752 0.272
F 0.807 0.079 0.676
F 0.389 0.966 0.564
F 0.439 0.188 0.467
Zr has 8 F at 1.99–2.30 Å; Ta has 6 or 7 F at 1.83–2.09 Å; In has 6 or 7 F at 2.01–2.34 Å.
By those neighbours, the Zr polyhedra share edges with one another and form isolated groups; no two Ta share an anion; the In polyhedra share corners with one another and form sheets. All the bonds between cations and anions together form sheets.

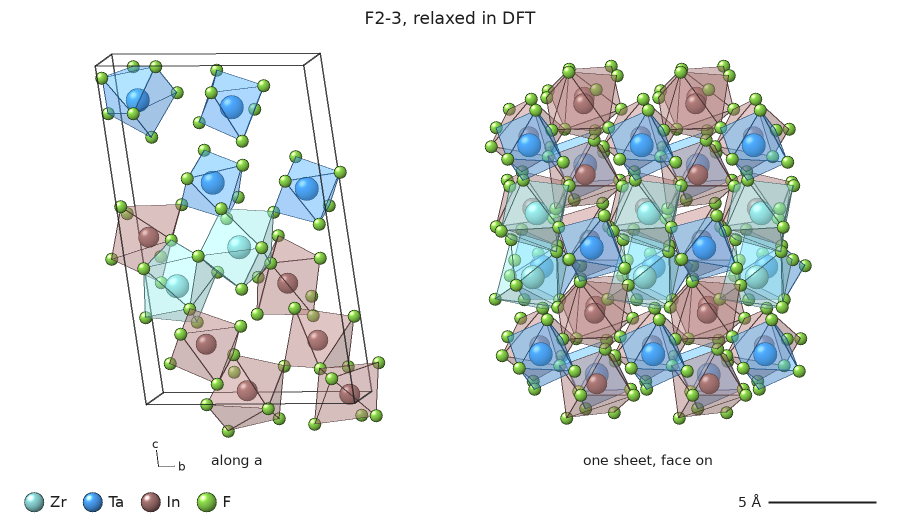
F2-3, relaxed in DFT, seen along a (left) and as one sheet, face on (right), with its conventional cell outlined. Polyhedra are drawn round Zr, Ta and In.

Volume 13.77 Å³/atom. Energy +9.2 meV/atom above DFT's lowest, where the learned potential had +4.0 above its own lowest of these.
On the final k-mesh, 5×3×2, the largest force is 0.011 eV/Å.
The gap is 5.48 eV, and the smallest direct one 5.50 eV.
The valence top lies at k = (0.400, 0.000, 0.000) in the calculated cell's axes, and is 99% F p. Its inverse masses along x, y and z are 0.04, 0.01 and 0.00 per electron mass.
The conduction bottom lies at k = (0.000, 0.000, 0.000) in the calculated cell's axes, and is 68% In s, 14% F p, 11% F s and 3% Ta d. Its inverse masses along x, y and z are 1.34, 1.40 and 0.16 per electron mass.
The relaxation and the bands in r²SCAN+rVV10 took 5288 s on 16 CPU cores (AMD EPYC), not counting earlier runs of it.
In our DFT code, on that code's own k-mesh, r²SCAN without rVV10 gives a gap of 5.54 eV and the hybrid with 38.9% exact exchange 9.83 eV. That share is 1/ε∞, with ε∞ = 2.57 from r²SCAN's linear response for S218, since this one's own ε∞ wasn't calculated. Adding the shift gives 9.77 eV.
The density of states per eV and atom, smeared by 0.1 eV, against the energy in eV from the valence top. An orbital's share counts only what lies in the atoms' spheres. Energies with no states are left out. Columns: total, F p, Zr d, In s, Ta d.
-5.6: 0.04 0.02 0.00 0.01 0.00
-5.4: 0.27 0.16 0.00 0.05 0.02
-5.2: 0.21 0.13 0.00 0.03 0.02
-5.0: 0.20 0.13 0.00 0.01 0.02
-4.8: 0.28 0.18 0.00 0.02 0.02
-4.6: 0.34 0.22 0.00 0.02 0.03
-4.4: 0.46 0.30 0.00 0.02 0.04
-4.2: 0.41 0.27 0.00 0.02 0.03
-4.0: 0.55 0.36 0.01 0.01 0.04
-3.8: 0.66 0.43 0.01 0.01 0.05
-3.6: 0.68 0.45 0.01 0.01 0.06
-3.4: 0.86 0.57 0.01 0.01 0.06
-3.2: 0.79 0.53 0.01 0.01 0.05
-3.0: 0.66 0.46 0.01 0.00 0.03
-2.8: 0.81 0.58 0.01 0.00 0.02
-2.6: 0.93 0.68 0.01 0.00 0.02
-2.4: 1.03 0.77 0.01 0.00 0.01
-2.2: 1.21 0.92 0.01 0.00 0.01
-2.0: 1.35 1.05 0.00 0.00 0.01
-1.8: 1.37 1.07 0.00 0.00 0.01
-1.6: 1.46 1.16 0.00 0.00 0.01
-1.4: 1.54 1.24 0.00 0.00 0.01
-1.2: 1.48 1.21 0.00 0.00 0.00
-1.0: 1.50 1.24 0.00 0.00 0.00
-0.8: 1.21 1.00 0.00 0.00 0.00
-0.6: 1.28 1.07 0.00 0.00 0.00
-0.4: 1.15 0.97 0.00 0.00 0.00
-0.2: 0.70 0.60 0.00 0.00 0.00
0.0: 0.33 0.29 0.00 0.00 0.00
0.2: 0.02 0.02 0.00 0.00 0.00
5.4: 0.01 0.00 0.00 0.00 0.00
5.6: 0.04 0.01 0.00 0.01 0.01
5.8: 0.33 0.05 0.00 0.03 0.19
6.0: 0.51 0.09 0.01 0.03 0.32
6.2: 0.46 0.08 0.00 0.02 0.29
6.4: 0.37 0.07 0.01 0.04 0.20
6.6: 0.39 0.06 0.07 0.08 0.11
6.8: 0.27 0.04 0.05 0.04 0.09
7.0: 0.26 0.04 0.07 0.04 0.06
7.2: 0.20 0.03 0.05 0.06 0.02
7.4: 0.14 0.03 0.04 0.04 0.01
7.6: 0.14 0.03 0.04 0.04 0.01
7.8: 0.20 0.03 0.07 0.05 0.01
8.0: 0.18 0.03 0.07 0.03 0.01
8.2: 0.28 0.04 0.14 0.03 0.01
8.4: 0.20 0.03 0.08 0.03 0.02
8.6: 0.21 0.04 0.06 0.02 0.05
8.8: 0.11 0.02 0.01 0.02 0.04
9.0: 0.01 0.00 0.00 0.00 0.00
9.2: 0.13 0.02 0.06 0.01 0.01
9.4: 0.17 0.02 0.04 0.01 0.04
9.6: 0.27 0.04 0.06 0.01 0.07
9.8: 0.17 0.03 0.02 0.01 0.07
10.0: 0.10 0.01 0.01 0.00 0.03
10.2: 0.30 0.04 0.05 0.00 0.07
10.4: 0.31 0.04 0.02 0.01 0.10
10.6: 0.32 0.05 0.01 0.01 0.11
10.8: 0.31 0.05 0.01 0.01 0.10
11.0: 0.28 0.05 0.01 0.01 0.08
11.2: 0.26 0.04 0.01 0.01 0.05
11.4: 0.25 0.04 0.01 0.01 0.03
11.6: 0.23 0.03 0.00 0.01 0.02
11.8: 0.27 0.04 0.00 0.02 0.01
12.0: 0.23 0.04 0.00 0.01 0.01
12.2: 0.21 0.03 0.00 0.01 0.01
12.4: 0.24 0.04 0.00 0.01 0.01
12.6: 0.22 0.03 0.00 0.01 0.01
12.8: 0.22 0.03 0.00 0.01 0.01
13.0: 0.25 0.04 0.00 0.01 0.01
13.2: 0.26 0.04 0.00 0.01 0.01
13.4: 0.26 0.04 0.00 0.01 0.00
13.6: 0.27 0.04 0.00 0.01 0.00
13.8: 0.28 0.04 0.00 0.00 0.00
14.0: 0.24 0.03 0.00 0.00 0.00

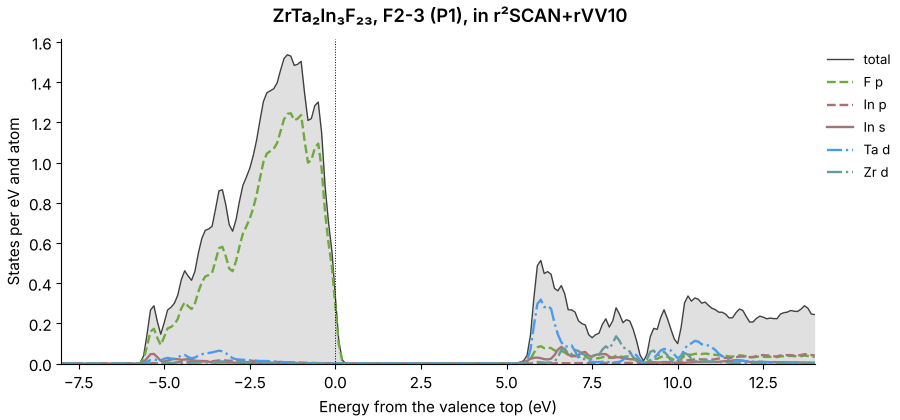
Density of states of F2-3, smeared by 0.1 eV. The gap on the k-mesh is 5.48 eV. The valence top has most weight on F p, and the conduction bottom on In s. No bands along a path were calculated for this cell of 58 atoms.

F3-1, one ordering of polymorph F3, has 58 atoms in the cell that was calculated.
Its relaxation, from the learned potential's structure, with the volume in Å³/atom, the pressure in GPa, the largest force in eV/Å and the energy in meV/atom above the last step's:
14.692 +1.85 0.426 +2.78
14.400 +2.25 0.446 +2.36
14.203 +1.01 0.185 +1.00
14.561 -0.78 0.319 +0.55
14.513 -0.25 0.076 +0.19
14.337 +0.38 0.071 +0.14
14.410 -0.03 0.058 +0.03
14.440 -0.12 0.041 +0.02
14.433 0.00 0.021 +0.01
14.443 +0.14 0.187 +0.61
14.432 -0.05 0.057 +0.02
14.412 -0.05 0.026 0.00
Relaxed:
P1; a 5.261, b 9.751, c 16.369, α 88.3, β 86.0, γ 86.5
Zr 0.256 0.823 0.669
Zr 0.778 0.348 0.676
Ta 0.718 0.282 0.122
Ta 0.850 0.689 0.388
Ta 0.245 0.756 0.107
Ta 0.325 0.203 0.394
In 0.241 0.481 0.972
In 0.335 0.532 0.555
In 0.757 0.648 0.822
In 0.740 0.957 0.970
In 0.815 0.993 0.546
In 0.263 0.145 0.828
F 0.770 0.113 0.056
F 0.542 0.363 0.023
F 0.451 0.535 0.864
F 0.645 0.828 0.883
F 0.918 0.575 0.929
F 0.020 0.334 0.055
F 0.666 0.453 0.167
F 0.403 0.220 0.158
F 0.011 0.251 0.355
F 0.297 0.361 0.467
F 0.315 0.974 0.756
F 0.131 0.376 0.619
F 0.497 0.495 0.686
F 0.083 0.644 0.643
F 0.143 0.784 0.368
F 0.899 0.198 0.203
F 0.019 0.605 0.486
F 0.571 0.747 0.729
F 0.903 0.470 0.765
F 0.085 0.747 0.782
F 0.956 0.529 0.336
F 0.545 0.605 0.439
F 0.682 0.415 0.558
F 0.408 0.917 0.038
F 0.979 0.805 0.023
F 0.075 0.019 0.913
F 0.174 0.315 0.900
F 0.575 0.112 0.898
F 0.079 0.914 0.152
F 0.170 0.682 0.212
F 0.424 0.664 0.005
F 0.675 0.764 0.302
F 0.721 0.853 0.455
F 0.607 0.132 0.461
F 0.507 0.711 0.584
F 0.919 0.938 0.671
F 0.794 0.177 0.607
F 0.580 0.747 0.138
F 0.097 0.575 0.088
F 0.512 0.313 0.321
F 0.975 0.209 0.753
F 0.460 0.975 0.605
F 0.494 0.249 0.741
F 0.391 0.049 0.331
F 0.118 0.100 0.479
F 0.117 0.850 0.546
Zr has 7 or 8 F at 2.00–2.20 Å; Ta has 6 or 7 F at 1.83–2.10 Å; In has 6 to 8 F at 2.04–2.37 Å.
By those neighbours, no two Zr share an anion; no two Ta share an anion; the In polyhedra share corners with one another and form isolated groups and sheets. All the bonds between cations and anions together form sheets.

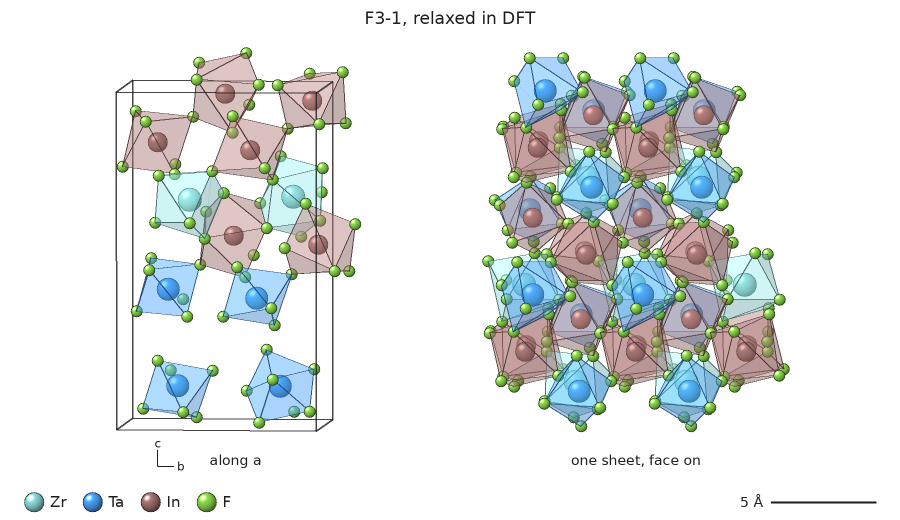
F3-1, relaxed in DFT, seen along a (left) and as one sheet, face on (right), with its conventional cell outlined. Polyhedra are drawn round Zr, Ta and In.

Volume 14.41 Å³/atom. Energy +8.3 meV/atom above DFT's lowest, where the learned potential had +1.3 above its own lowest of these.
On the final k-mesh, 5×3×2, the largest force is 0.024 eV/Å.
The gap is 5.56 eV, and the smallest direct one 5.58 eV.
The valence top lies at k = (0.400, 0.000, 0.000) in the calculated cell's axes, and is 98% F p. Its inverse masses along x, y and z are 0.04, 0.04 and 0.01 per electron mass.
The conduction bottom lies at k = (0.000, 0.000, 0.000) in the calculated cell's axes, and is 65% In s, 15% F p, 11% F s and 5% Ta d. Its inverse masses along x, y and z are 1.26, 1.38 and 0.09 per electron mass.
The relaxation and the bands in r²SCAN+rVV10 took 22615 s on 16 CPU cores (AMD EPYC).
In our DFT code, on that code's own k-mesh, r²SCAN without rVV10 gives a gap of 5.62 eV and the hybrid with 38.9% exact exchange 9.95 eV. That share is 1/ε∞, with ε∞ = 2.57 from r²SCAN's linear response for S218, since this one's own ε∞ wasn't calculated. Adding the shift gives 9.89 eV.
The density of states per eV and atom, smeared by 0.1 eV, against the energy in eV from the valence top. An orbital's share counts only what lies in the atoms' spheres. Energies with no states are left out. Columns: total, F p, Zr d, In s, In p, Ta d.
-5.6: 0.05 0.03 0.00 0.01 0.00 0.00
-5.4: 0.36 0.22 0.00 0.06 0.00 0.02
-5.2: 0.26 0.16 0.00 0.04 0.00 0.02
-5.0: 0.02 0.01 0.00 0.00 0.00 0.00
-4.8: 0.16 0.10 0.00 0.02 0.00 0.01
-4.6: 0.24 0.15 0.00 0.03 0.01 0.01
-4.4: 0.37 0.25 0.00 0.01 0.01 0.05
-4.2: 0.48 0.32 0.00 0.01 0.01 0.05
-4.0: 0.53 0.36 0.01 0.01 0.02 0.03
-3.8: 0.59 0.39 0.00 0.01 0.02 0.04
-3.6: 0.69 0.46 0.00 0.01 0.01 0.06
-3.4: 0.95 0.63 0.01 0.00 0.02 0.08
-3.2: 0.92 0.62 0.01 0.00 0.02 0.07
-3.0: 0.66 0.45 0.01 0.00 0.01 0.03
-2.8: 0.63 0.44 0.01 0.00 0.01 0.02
-2.6: 0.77 0.56 0.01 0.00 0.01 0.02
-2.4: 1.01 0.75 0.01 0.00 0.01 0.02
-2.2: 1.25 0.94 0.01 0.00 0.01 0.01
-2.0: 1.44 1.10 0.00 0.00 0.01 0.01
-1.8: 1.50 1.17 0.00 0.00 0.01 0.01
-1.6: 1.54 1.22 0.00 0.00 0.00 0.01
-1.4: 1.75 1.42 0.00 0.00 0.00 0.01
-1.2: 1.55 1.27 0.00 0.00 0.00 0.00
-1.0: 1.77 1.47 0.00 0.00 0.00 0.00
-0.8: 1.30 1.09 0.00 0.00 0.00 0.00
-0.6: 1.12 0.94 0.00 0.00 0.00 0.00
-0.4: 0.90 0.76 0.00 0.00 0.00 0.00
-0.2: 0.60 0.51 0.00 0.00 0.00 0.00
0.0: 0.36 0.31 0.00 0.00 0.00 0.00
0.2: 0.02 0.02 0.00 0.00 0.00 0.00
5.6: 0.02 0.00 0.00 0.01 0.00 0.00
5.8: 0.06 0.01 0.00 0.02 0.00 0.01
6.0: 0.20 0.03 0.00 0.02 0.00 0.11
6.2: 0.59 0.10 0.00 0.04 0.00 0.36
6.4: 0.73 0.13 0.01 0.06 0.00 0.43
6.6: 0.41 0.07 0.02 0.07 0.00 0.19
6.8: 0.42 0.07 0.07 0.08 0.00 0.14
7.0: 0.32 0.05 0.10 0.06 0.00 0.04
7.2: 0.23 0.04 0.08 0.05 0.00 0.02
7.4: 0.14 0.03 0.04 0.04 0.00 0.01
7.6: 0.10 0.02 0.02 0.05 0.00 0.01
7.8: 0.17 0.04 0.02 0.07 0.00 0.01
8.0: 0.07 0.01 0.01 0.03 0.00 0.00
8.2: 0.04 0.01 0.01 0.00 0.00 0.01
8.4: 0.21 0.03 0.06 0.01 0.00 0.06
8.6: 0.17 0.02 0.07 0.01 0.00 0.03
8.8: 0.15 0.02 0.08 0.00 0.00 0.00
9.0: 0.17 0.02 0.09 0.01 0.00 0.00
9.2: 0.14 0.02 0.07 0.00 0.00 0.01
9.4: 0.18 0.02 0.05 0.00 0.01 0.04
9.6: 0.23 0.03 0.04 0.01 0.01 0.06
9.8: 0.18 0.02 0.03 0.00 0.01 0.05
10.0: 0.31 0.04 0.10 0.01 0.02 0.05
10.2: 0.21 0.03 0.04 0.00 0.01 0.04
10.4: 0.26 0.04 0.01 0.01 0.02 0.08
10.6: 0.37 0.05 0.01 0.01 0.03 0.11
10.8: 0.34 0.05 0.01 0.01 0.02 0.10
11.0: 0.33 0.05 0.01 0.01 0.02 0.10
11.2: 0.32 0.05 0.01 0.02 0.02 0.07
11.4: 0.24 0.04 0.01 0.01 0.02 0.03
11.6: 0.24 0.04 0.00 0.02 0.02 0.02
11.8: 0.23 0.03 0.00 0.01 0.03 0.02
12.0: 0.21 0.03 0.00 0.01 0.03 0.01
12.2: 0.23 0.03 0.00 0.01 0.03 0.01
12.4: 0.28 0.04 0.00 0.01 0.04 0.01
12.6: 0.25 0.04 0.00 0.01 0.04 0.01
12.8: 0.23 0.03 0.00 0.00 0.03 0.01
13.0: 0.26 0.04 0.00 0.00 0.04 0.01
13.2: 0.32 0.04 0.00 0.01 0.05 0.01
13.4: 0.29 0.04 0.00 0.00 0.05 0.01
13.6: 0.32 0.04 0.00 0.00 0.06 0.01
13.8: 0.30 0.04 0.00 0.00 0.06 0.01
14.0: 0.26 0.04 0.00 0.00 0.05 0.00

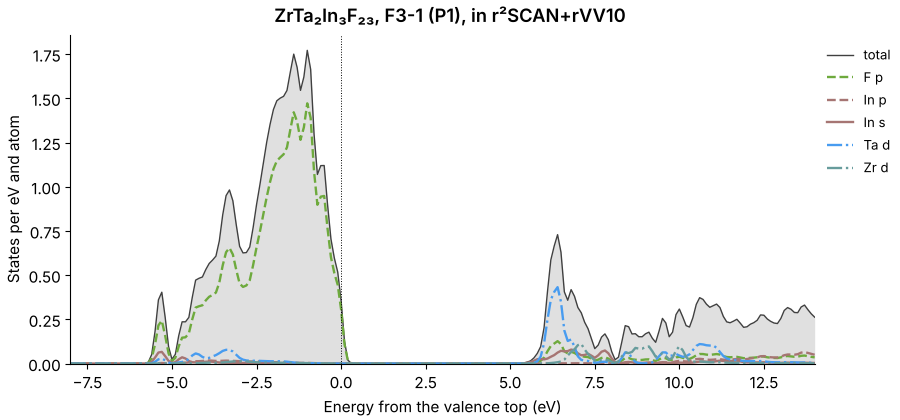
Density of states of F3-1, smeared by 0.1 eV. The gap on the k-mesh is 5.56 eV. The valence top has most weight on F p, and the conduction bottom on In s. No bands along a path were calculated for this cell of 58 atoms.

S12, an ordered state, has 58 atoms in the cell that was calculated.
Relaxed:
P1; a 5.348, b 9.803, c 15.892, α 83.3, β 86.1, γ 85.8
Zr 0.768 0.208 0.664
Zr 0.276 0.677 0.676
Ta 0.130 0.632 0.125
Ta 0.332 0.401 0.377
Ta 0.601 0.127 0.119
Ta 0.806 0.894 0.382
In 0.669 0.488 0.969
In 0.774 0.525 0.546
In 0.200 0.330 0.825
In 0.194 0.999 0.987
In 0.256 0.058 0.540
In 0.724 0.852 0.829
F 0.059 0.809 0.056
F 0.333 0.588 0.017
F 0.490 0.419 0.875
F 0.300 0.137 0.883
F 0.995 0.379 0.934
F 0.849 0.573 0.064
F 0.196 0.449 0.165
F 0.417 0.692 0.161
F 0.097 0.858 0.317
F 0.834 0.713 0.450
F 0.673 0.037 0.755
F 0.975 0.657 0.605
F 0.579 0.547 0.689
F 0.974 0.382 0.636
F 0.056 0.325 0.342
F 0.906 0.675 0.212
F 0.115 0.464 0.474
F 0.431 0.273 0.725
F 0.124 0.526 0.762
F 0.887 0.255 0.781
F 0.254 0.575 0.322
F 0.612 0.474 0.429
F 0.433 0.641 0.553
F 0.831 0.097 0.014
F 0.790 0.973 0.169
F 0.992 0.927 0.894
F 0.792 0.654 0.892
F 0.476 0.873 0.932
F 0.441 0.954 0.088
F 0.367 0.140 0.209
F 0.844 0.214 0.169
F 0.553 0.352 0.290
F 0.398 0.224 0.448
F 0.516 0.943 0.461
F 0.570 0.350 0.578
F 0.096 0.087 0.667
F 0.303 0.865 0.610
F 0.308 0.176 0.042
F 0.599 0.331 0.063
F 0.588 0.824 0.316
F 0.981 0.788 0.736
F 0.578 0.081 0.600
F 0.452 0.766 0.766
F 0.769 0.076 0.337
F 0.011 0.951 0.471
F 0.954 0.199 0.534
Zr has 7 or 8 F at 1.99–2.24 Å; Ta has 6 or 7 F at 1.83–2.09 Å; In has 6 to 8 F at 2.04–2.46 Å.
By those neighbours, no two Zr share an anion; no two Ta share an anion; the In polyhedra share corners with one another and form isolated groups and sheets. All the bonds between cations and anions together form sheets.
Volume 14.21 Å³/atom. Energy +9.7 meV/atom above DFT's lowest, where the learned potential had +2.2 above its own lowest of these.
On the final k-mesh, 5×3×2, the largest force is 0.021 eV/Å.
The gap is 5.09 eV, and direct to within rounding.
The valence top lies at k = (0.000, 0.000, 0.500) in the calculated cell's axes, and is 99% F p. Its inverse masses along x, y and z are 0.02, 0.00 and 0.00 per electron mass.
The conduction bottom lies at k = (0.000, 0.000, 0.000) in the calculated cell's axes, and is 63% In s, 14% F p, 11% F s and 8% Ta d. Its inverse masses along x, y and z are 1.24, 1.39 and 0.09 per electron mass.
The relaxation and the bands in r²SCAN+rVV10 took 15698 s on 16 CPU cores (AMD EPYC).
In our DFT code, on that code's own k-mesh, r²SCAN without rVV10 gives a gap of 5.15 eV and the hybrid with 38.9% exact exchange 9.44 eV. That share is 1/ε∞, with ε∞ = 2.57 from r²SCAN's linear response for S218, since this one's own ε∞ wasn't calculated. Adding the shift gives 9.38 eV.

S127, an ordered state, has 29 atoms in the cell that was calculated.
Its relaxation, from the learned potential's structure, with the volume in Å³/atom, the pressure in GPa, the largest force in eV/Å and the energy in meV/atom above the last step's:
12.784 +2.11 0.423 +1.65
13.041 +0.74 0.393 +2.75
12.848 -0.40 0.118 +0.43
12.850 -0.22 0.071 +0.15
12.838 +0.09 0.032 0.00
Relaxed:
P1; a 5.953, b 7.054, c 9.998, α 93.4, β 107.0, γ 109.7
Zr 0.212 0.678 0.736
Ta 0.861 0.964 0.927
Ta 0.640 0.961 0.347
In 0.499 0.257 0.668
In 0.523 0.462 0.063
In 0.187 0.494 0.352
F 0.964 0.951 0.406
F 0.327 0.404 0.204
F 0.139 0.641 0.522
F 0.855 0.454 0.188
F 0.606 0.760 0.188
F 0.794 0.129 0.784
F 0.587 0.714 0.445
F 0.841 0.487 0.679
F 0.198 0.170 0.965
F 0.579 0.061 0.514
F 0.591 0.743 0.749
F 0.497 0.075 0.193
F 0.516 0.931 0.919
F 0.873 0.255 0.394
F 0.596 0.343 0.889
F 0.264 0.969 0.678
F 0.372 0.325 0.469
F 0.812 0.720 0.009
F 0.263 0.792 0.288
F 0.265 0.563 0.923
F 0.041 0.826 0.845
F 0.238 0.395 0.687
F 0.919 0.091 0.108
Zr has 8 F at 2.03–2.30 Å; Ta has 7 F at 1.86–2.12 Å; In has 7 F at 2.03–2.29 Å.
By those neighbours, no two Zr share an anion; no two Ta share an anion; the In polyhedra share corners with one another and form sheets. All the bonds between cations and anions together form a three-dimensional network.

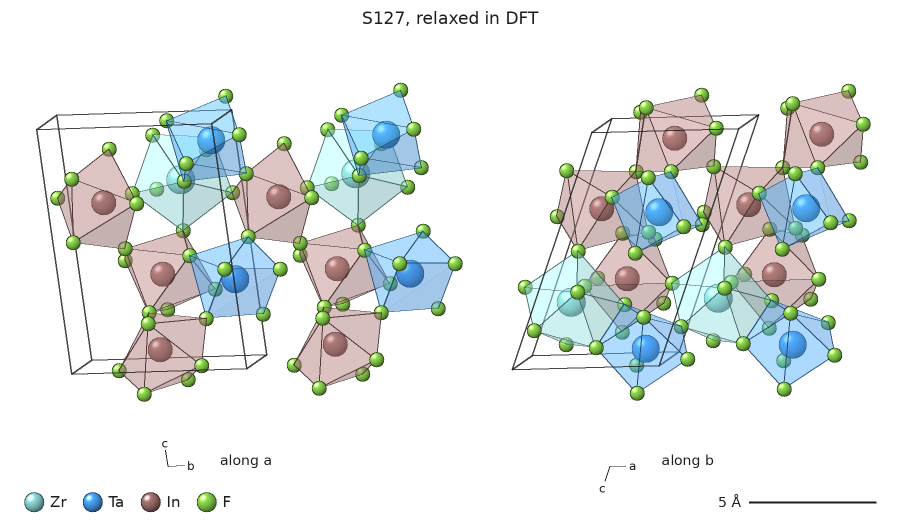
S127, relaxed in DFT, seen along a (left) and along b (right), with its conventional cell outlined. Polyhedra are drawn round Zr, Ta and In.

Volume 12.84 Å³/atom. Energy +1.7 meV/atom above DFT's lowest, where the learned potential had +6.0 above its own lowest of these.
On the final k-mesh, 5×4×3, the largest force is 0.033 eV/Å.
The gap is 5.37 eV, and direct to within 0.005 eV.
The valence top lies at Γ, and is 99% F p. Its inverse masses along x, y and z are 0.02, 0.04 and 0.01 per electron mass.
The conduction bottom lies at Γ, and is 64% In s, 11% F p, 9% F s and 9% Ta d. Its inverse masses along x, y and z are 1.09, 0.70 and 1.48 per electron mass.
The relaxation and the bands in r²SCAN+rVV10 took 3168 s on 16 CPU cores (AMD EPYC).
In our DFT code, on that code's own k-mesh, r²SCAN without rVV10 gives a gap of 5.43 eV and the hybrid with 38.9% exact exchange 9.82 eV. That share is 1/ε∞, with ε∞ = 2.57 from r²SCAN's linear response for S218, since this one's own ε∞ wasn't calculated. Adding the shift gives 9.77 eV.
The bands nearest the valence top, in eV from it:
Γ: -0.58 -0.55 -0.51 -0.41 -0.40 -0.27 -0.25 0.00 5.38 5.62 5.86 6.27 6.34 6.55 6.88 7.11
X: -0.58 -0.56 -0.51 -0.43 -0.41 -0.27 -0.25 0.00 5.58 5.78 5.93 6.12 6.33 6.49 6.61 7.08
Y: -0.65 -0.62 -0.57 -0.50 -0.42 -0.38 -0.18 -0.01 5.50 5.78 6.06 6.28 6.35 6.57 6.71 7.09
Z: -0.69 -0.60 -0.53 -0.43 -0.40 -0.35 -0.25 -0.02 5.53 5.74 6.01 6.30 6.52 6.53 6.64 6.97
R: -0.61 -0.56 -0.54 -0.48 -0.40 -0.32 -0.27 0.00 5.55 5.79 6.12 6.28 6.50 6.62 6.74 7.00
T: -0.62 -0.56 -0.56 -0.46 -0.41 -0.30 -0.26 0.00 5.53 5.79 6.10 6.26 6.55 6.62 6.66 7.06
U: -0.69 -0.61 -0.55 -0.43 -0.39 -0.35 -0.25 -0.02 5.55 5.76 5.98 6.28 6.37 6.60 6.63 7.08
V: -0.67 -0.64 -0.57 -0.50 -0.43 -0.36 -0.18 -0.01 5.54 5.80 6.15 6.32 6.36 6.54 6.57 7.09
0.5 of the way from Γ to X: -0.58 -0.56 -0.50 -0.42 -0.40 -0.27 -0.25 0.00 5.51 5.64 5.86 6.25 6.33 6.54 6.74 7.09
0.5 of the way from Y to Γ: -0.64 -0.57 -0.54 -0.46 -0.41 -0.34 -0.21 -0.01 5.47 5.71 5.90 6.27 6.34 6.56 6.82 7.10
0.5 of the way from Γ to Z: -0.62 -0.59 -0.53 -0.42 -0.41 -0.32 -0.24 -0.01 5.52 5.67 5.88 6.29 6.41 6.55 6.79 6.98
0.5 of the way from R to Γ: -0.60 -0.56 -0.53 -0.44 -0.39 -0.30 -0.27 0.00 5.57 5.74 5.91 6.29 6.36 6.57 6.79 6.93
0.5 of the way from Γ to T: -0.61 -0.56 -0.52 -0.43 -0.39 -0.30 -0.26 0.00 5.56 5.75 5.91 6.26 6.41 6.55 6.78 6.96
0.5 of the way from U to Γ: -0.64 -0.57 -0.54 -0.43 -0.40 -0.32 -0.24 -0.01 5.55 5.67 5.85 6.29 6.35 6.58 6.81 6.99
0.5 of the way from Γ to V: -0.64 -0.58 -0.54 -0.46 -0.41 -0.33 -0.21 -0.01 5.51 5.72 5.94 6.29 6.35 6.55 6.68 7.11
The density of states per eV and atom, smeared by 0.1 eV, against the energy in eV from the valence top. An orbital's share counts only what lies in the atoms' spheres. Energies with no states are left out. Columns: total, F p, Zr d, In s, In p, Ta d.
-6.0: 0.02 0.01 0.00 0.00 0.00 0.00
-5.8: 0.19 0.11 0.00 0.03 0.00 0.01
-5.6: 0.25 0.16 0.00 0.03 0.00 0.02
-5.4: 0.35 0.22 0.01 0.03 0.00 0.03
-5.2: 0.25 0.16 0.00 0.02 0.00 0.02
-5.0: 0.31 0.20 0.00 0.02 0.01 0.03
-4.8: 0.46 0.29 0.01 0.03 0.01 0.04
-4.6: 0.40 0.26 0.00 0.01 0.01 0.03
-4.4: 0.58 0.38 0.01 0.01 0.01 0.05
-4.2: 0.40 0.26 0.01 0.01 0.01 0.03
-4.0: 0.52 0.36 0.01 0.01 0.02 0.02
-3.8: 0.74 0.51 0.01 0.01 0.02 0.04
-3.6: 0.83 0.57 0.01 0.00 0.02 0.05
-3.4: 0.86 0.59 0.01 0.00 0.01 0.05
-3.2: 0.83 0.58 0.01 0.00 0.01 0.04
-3.0: 0.85 0.61 0.01 0.00 0.01 0.03
-2.8: 0.89 0.65 0.01 0.00 0.01 0.02
-2.6: 0.99 0.74 0.00 0.00 0.01 0.02
-2.4: 0.92 0.70 0.00 0.00 0.01 0.01
-2.2: 0.92 0.71 0.00 0.00 0.01 0.01
-2.0: 1.10 0.85 0.00 0.00 0.01 0.01
-1.8: 1.25 0.99 0.00 0.00 0.01 0.01
-1.6: 1.33 1.07 0.00 0.00 0.01 0.01
-1.4: 1.43 1.17 0.00 0.00 0.00 0.01
-1.2: 1.55 1.28 0.00 0.00 0.00 0.01
-1.0: 1.23 1.02 0.00 0.00 0.00 0.00
-0.8: 1.22 1.02 0.00 0.00 0.00 0.00
-0.6: 1.36 1.16 0.00 0.00 0.00 0.00
-0.4: 0.97 0.83 0.00 0.00 0.00 0.00
-0.2: 0.47 0.40 0.00 0.00 0.00 0.00
0.0: 0.29 0.26 0.00 0.00 0.00 0.00
0.2: 0.03 0.03 0.00 0.00 0.00 0.00
5.4: 0.11 0.02 0.00 0.02 0.00 0.06
5.6: 0.31 0.04 0.01 0.04 0.00 0.17
5.8: 0.31 0.05 0.01 0.04 0.00 0.17
6.0: 0.23 0.04 0.02 0.07 0.00 0.07
6.2: 0.35 0.05 0.10 0.06 0.00 0.08
6.4: 0.42 0.06 0.08 0.04 0.00 0.15
6.6: 0.49 0.08 0.06 0.05 0.00 0.23
6.8: 0.27 0.04 0.06 0.05 0.00 0.08
7.0: 0.21 0.03 0.04 0.06 0.00 0.04
7.2: 0.09 0.01 0.02 0.02 0.00 0.02
7.4: 0.22 0.04 0.06 0.06 0.00 0.03
7.6: 0.23 0.04 0.06 0.05 0.00 0.03
7.8: 0.19 0.03 0.05 0.05 0.00 0.03
8.0: 0.03 0.01 0.01 0.00 0.00 0.01
8.2: 0.19 0.03 0.07 0.01 0.00 0.05
8.4: 0.22 0.04 0.08 0.01 0.00 0.06
8.6: 0.40 0.06 0.08 0.01 0.01 0.16
8.8: 0.39 0.07 0.06 0.02 0.01 0.17
9.0: 0.14 0.03 0.03 0.01 0.00 0.04
9.2: 0.15 0.02 0.02 0.00 0.00 0.07
9.4: 0.46 0.08 0.09 0.01 0.01 0.18
9.6: 0.31 0.06 0.05 0.01 0.01 0.13
9.8: 0.16 0.03 0.01 0.01 0.01 0.08
10.0: 0.21 0.04 0.01 0.01 0.01 0.10
10.2: 0.13 0.02 0.00 0.01 0.01 0.04
10.4: 0.11 0.02 0.00 0.01 0.01 0.01
10.6: 0.14 0.02 0.00 0.01 0.01 0.01
10.8: 0.10 0.01 0.00 0.01 0.01 0.00
11.0: 0.15 0.02 0.00 0.01 0.01 0.01
11.2: 0.17 0.02 0.00 0.01 0.02 0.00
11.4: 0.15 0.02 0.00 0.01 0.02 0.00
11.6: 0.22 0.03 0.00 0.01 0.04 0.00
11.8: 0.24 0.04 0.00 0.01 0.05 0.01
12.0: 0.30 0.04 0.00 0.01 0.06 0.01
12.2: 0.33 0.05 0.00 0.01 0.07 0.01
12.4: 0.22 0.03 0.00 0.01 0.05 0.01
12.6: 0.18 0.03 0.00 0.00 0.04 0.00
12.8: 0.20 0.03 0.00 0.00 0.04 0.00
13.0: 0.23 0.03 0.00 0.00 0.05 0.00
13.2: 0.25 0.04 0.00 0.00 0.05 0.00
13.4: 0.27 0.04 0.00 0.00 0.05 0.00
13.6: 0.17 0.02 0.00 0.00 0.03 0.00
13.8: 0.18 0.02 0.00 0.00 0.03 0.00
14.0: 0.23 0.03 0.00 0.00 0.04 0.00

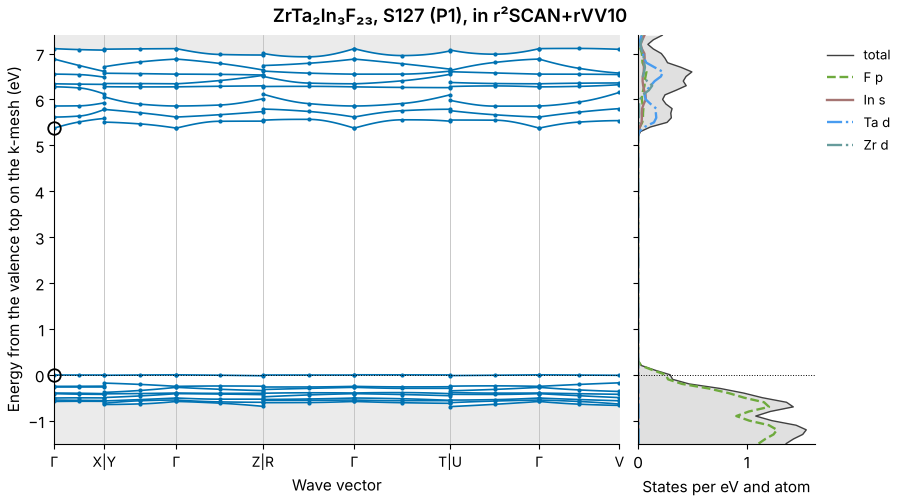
Bands and density of states of S127, in its cell of 29 atoms. The gap is 5.37 eV and direct. The valence top lies at Γ with most weight on F p, and the conduction bottom at Γ with most on In s. Dots are calculated levels and lines join them in order of energy; only 16 bands round the valence top were kept, and any others lie in the grey areas. Rings mark the band edges.

S13, an ordered state, has 58 atoms in the cell that was calculated.
Its relaxation, from the learned potential's structure, with the volume in Å³/atom, the pressure in GPa, the largest force in eV/Å and the energy in meV/atom above the last step's:
14.471 +1.77 0.431 +3.05
14.183 +2.26 0.430 +2.44
14.233 -0.38 0.144 +0.58
14.090 -0.18 0.126 +0.35
14.034 +0.10 0.121 +0.30
14.026 +0.09 0.106 +0.08
14.014 +0.09 0.088 +0.03
14.019 0.00 0.088 -0.01
13.992 0.00 0.071 -0.02
13.939 -0.04 0.098 +0.01
13.971 -0.43 0.067 -0.02
13.783 +0.64 0.568 +2.00
13.933 +0.15 0.125 +0.03
13.933 +0.18 0.071 0.00
The relaxation didn't finish. Its last structure:
P1; a 5.319, b 9.872, c 15.765, α 81.3, β 82.9, γ 87.0
Zr 0.781 0.195 0.669
Zr 0.285 0.667 0.673
Ta 0.074 0.613 0.132
Ta 0.375 0.400 0.374
Ta 0.616 0.142 0.110
Ta 0.857 0.896 0.375
In 0.622 0.458 0.981
In 0.796 0.517 0.545
In 0.190 0.325 0.830
In 0.167 0.970 0.980
In 0.289 0.054 0.538
In 0.719 0.826 0.830
F 0.027 0.798 0.065
F 0.287 0.565 0.022
F 0.463 0.433 0.871
F 0.280 0.132 0.890
F 0.963 0.362 0.943
F 0.809 0.577 0.064
F 0.121 0.432 0.177
F 0.373 0.680 0.154
F 0.107 0.852 0.291
F 0.894 0.715 0.445
F 0.672 0.021 0.766
F 0.996 0.645 0.601
F 0.580 0.535 0.686
F 0.989 0.370 0.636
F 0.107 0.309 0.347
F 0.852 0.654 0.224
F 0.148 0.458 0.474
F 0.440 0.261 0.731
F 0.107 0.515 0.760
F 0.891 0.241 0.786
F 0.278 0.568 0.316
F 0.647 0.478 0.425
F 0.465 0.639 0.548
F 0.602 0.353 0.110
F 0.948 0.188 0.118
F 0.025 0.884 0.884
F 0.756 0.630 0.898
F 0.492 0.859 0.942
F 0.813 0.061 0.005
F 0.720 0.970 0.166
F 0.395 0.156 0.209
F 0.611 0.362 0.284
F 0.451 0.224 0.447
F 0.607 0.954 0.469
F 0.594 0.337 0.578
F 0.102 0.073 0.670
F 0.303 0.857 0.603
F 0.351 0.018 0.079
F 0.483 0.244 0.004
F 0.585 0.830 0.334
F 0.976 0.772 0.732
F 0.585 0.071 0.610
F 0.447 0.754 0.763
F 0.824 0.075 0.321
F 0.105 0.957 0.447
F 0.980 0.186 0.534
Zr has 7 or 8 F at 2.00–2.26 Å; Ta has 6 or 7 F at 1.84–2.09 Å; In has 6 to 8 F at 2.03–2.41 Å.
By those neighbours, no two Zr share an anion; no two Ta share an anion; the In polyhedra share corners with one another and form isolated groups and sheets. All the bonds between cations and anions together form sheets.

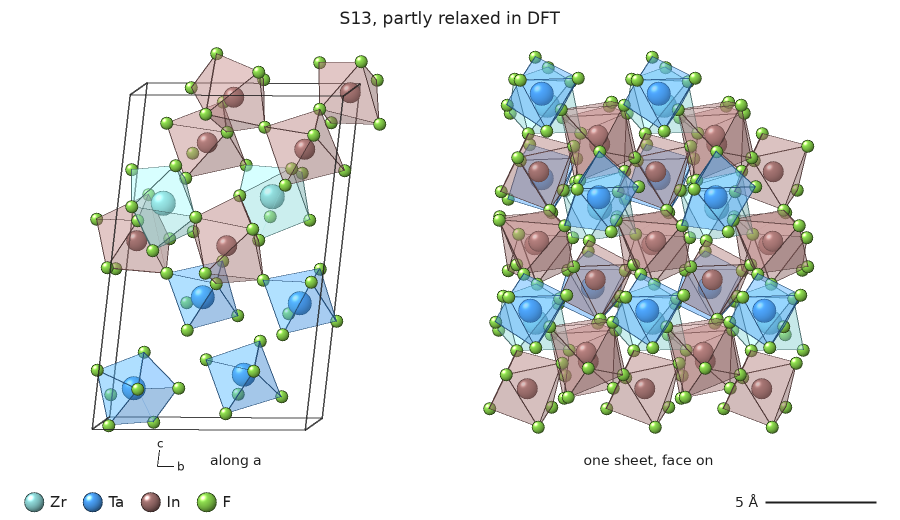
S13, partly relaxed in DFT, seen along a (left) and as one sheet, face on (right), with its conventional cell outlined. Polyhedra are drawn round Zr, Ta and In.

Volume 13.99 Å³/atom. Energy +8.6 meV/atom above DFT's lowest, where the learned potential had +2.2 above its own lowest of these.
On the final k-mesh, 5×3×2, the largest force is 0.072 eV/Å.
The gap is 5.50 eV, and the smallest direct one 5.55 eV.
The valence top lies at k = (0.400, 0.000, 0.500) in the calculated cell's axes, and is 99% F p. Its inverse masses along x, y and z are 0.06, 0.01 and 0.01 per electron mass.
The conduction bottom lies at k = (0.000, 0.000, 0.000) in the calculated cell's axes, and is 62% In s, 14% F p, 11% F s and 8% Ta d. Its inverse masses along x, y and z are 1.23, 1.39 and 0.09 per electron mass.
The relaxation and the bands in r²SCAN+rVV10 took 17741 s on 16 CPU cores (AMD EPYC).
In our DFT code, on that code's own k-mesh, r²SCAN without rVV10 gives a gap of 5.56 eV and the hybrid with 38.9% exact exchange 9.87 eV. That share is 1/ε∞, with ε∞ = 2.57 from r²SCAN's linear response for S218, since this one's own ε∞ wasn't calculated. Adding the shift gives 9.81 eV.
The density of states per eV and atom, smeared by 0.1 eV, against the energy in eV from the valence top. An orbital's share counts only what lies in the atoms' spheres. Energies with no states are left out. Columns: total, F p, Zr d, In s, Ta d.
-5.6: 0.10 0.06 0.00 0.02 0.00
-5.4: 0.41 0.25 0.00 0.07 0.03
-5.2: 0.17 0.10 0.00 0.03 0.01
-5.0: 0.05 0.03 0.00 0.01 0.00
-4.8: 0.16 0.10 0.00 0.02 0.01
-4.6: 0.33 0.22 0.00 0.02 0.03
-4.4: 0.36 0.24 0.00 0.01 0.04
-4.2: 0.50 0.34 0.00 0.01 0.04
-4.0: 0.53 0.35 0.00 0.01 0.04
-3.8: 0.71 0.47 0.00 0.01 0.06
-3.6: 0.75 0.50 0.01 0.00 0.06
-3.4: 0.80 0.54 0.01 0.00 0.06
-3.2: 0.89 0.60 0.01 0.00 0.06
-3.0: 0.70 0.48 0.01 0.00 0.03
-2.8: 0.70 0.49 0.01 0.00 0.02
-2.6: 0.84 0.61 0.01 0.00 0.01
-2.4: 1.05 0.78 0.01 0.00 0.01
-2.2: 1.21 0.92 0.01 0.00 0.01
-2.0: 1.51 1.17 0.00 0.00 0.01
-1.8: 1.55 1.21 0.00 0.00 0.01
-1.6: 1.49 1.18 0.00 0.00 0.01
-1.4: 1.69 1.37 0.00 0.00 0.01
-1.2: 1.69 1.39 0.00 0.00 0.00
-1.0: 1.45 1.21 0.00 0.00 0.00
-0.8: 1.35 1.14 0.00 0.00 0.00
-0.6: 1.13 0.96 0.00 0.00 0.00
-0.4: 0.93 0.79 0.00 0.00 0.00
-0.2: 0.51 0.44 0.00 0.00 0.00
0.0: 0.20 0.17 0.00 0.00 0.00
0.2: 0.01 0.01 0.00 0.00 0.00
5.4: 0.01 0.00 0.00 0.00 0.00
5.6: 0.02 0.00 0.00 0.01 0.00
5.8: 0.10 0.02 0.00 0.03 0.05
6.0: 0.43 0.07 0.00 0.03 0.27
6.2: 0.52 0.09 0.00 0.04 0.31
6.4: 0.57 0.10 0.01 0.05 0.33
6.6: 0.53 0.09 0.04 0.08 0.24
6.8: 0.37 0.06 0.07 0.09 0.08
7.0: 0.28 0.04 0.11 0.04 0.01
7.2: 0.23 0.04 0.07 0.06 0.01
7.4: 0.09 0.02 0.02 0.03 0.00
7.6: 0.12 0.03 0.02 0.05 0.01
7.8: 0.17 0.03 0.02 0.06 0.03
8.0: 0.16 0.03 0.02 0.02 0.07
8.2: 0.11 0.02 0.04 0.01 0.02
8.4: 0.15 0.02 0.08 0.01 0.00
8.6: 0.15 0.02 0.08 0.01 0.00
8.8: 0.13 0.02 0.07 0.01 0.00
9.0: 0.12 0.02 0.07 0.00 0.00
9.2: 0.06 0.01 0.03 0.00 0.00
9.4: 0.09 0.01 0.04 0.00 0.00
9.6: 0.18 0.02 0.05 0.01 0.03
9.8: 0.26 0.03 0.06 0.01 0.04
10.0: 0.31 0.04 0.07 0.01 0.06
10.2: 0.28 0.04 0.03 0.01 0.08
10.4: 0.32 0.05 0.01 0.01 0.11
10.6: 0.37 0.06 0.01 0.01 0.13
10.8: 0.30 0.05 0.01 0.01 0.10
11.0: 0.29 0.05 0.01 0.01 0.09
11.2: 0.30 0.05 0.01 0.01 0.07
11.4: 0.24 0.04 0.01 0.01 0.03
11.6: 0.23 0.04 0.00 0.01 0.02
11.8: 0.21 0.03 0.00 0.01 0.02
12.0: 0.21 0.03 0.00 0.01 0.01
12.2: 0.26 0.04 0.00 0.01 0.01
12.4: 0.27 0.04 0.00 0.01 0.01
12.6: 0.22 0.03 0.00 0.01 0.01
12.8: 0.21 0.03 0.00 0.01 0.01
13.0: 0.24 0.03 0.00 0.01 0.01
13.2: 0.25 0.04 0.00 0.01 0.01
13.4: 0.29 0.04 0.00 0.01 0.01
13.6: 0.27 0.04 0.00 0.00 0.00
13.8: 0.26 0.04 0.00 0.00 0.00
14.0: 0.24 0.03 0.00 0.00 0.00

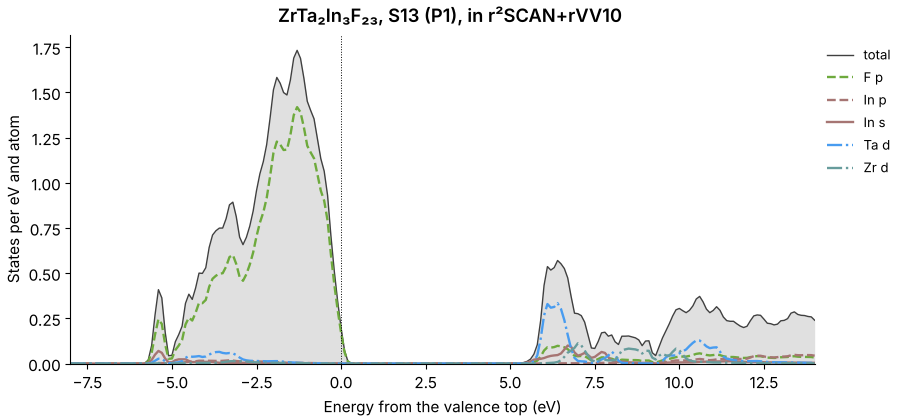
Density of states of S13, smeared by 0.1 eV. The gap on the k-mesh is 5.50 eV. The valence top has most weight on F p, and the conduction bottom on In s. No bands along a path were calculated for this cell of 58 atoms.

S17, an ordered state, has 58 atoms in the cell that was calculated.
Its relaxation, from the learned potential's structure, with the volume in Å³/atom, the pressure in GPa, the largest force in eV/Å and the energy in meV/atom above the last step's:
14.320 +1.87 0.434 +2.92
14.035 +2.19 0.450 +2.27
13.923 -0.17 0.168 +0.49
14.163 -0.38 0.141 +0.50
14.125 +0.08 0.052 +0.22
14.031 +0.33 0.087 +0.03
14.129 -0.19 0.034 +0.09
14.049 -0.12 0.041 +0.01
13.904 +0.18 0.101 +0.06
13.993 +0.01 0.049 -0.02
13.743 +0.69 0.241 +0.73
13.952 +0.29 0.066 0.00
13.967 +0.35 0.070 0.00
14.056 -0.22 0.055 0.00
The relaxation didn't finish. Its last structure:
P1; a 5.551, b 9.145, c 16.180, α 84.7, β 82.9, γ 89.2
Zr 0.461 0.835 0.337
Zr 0.976 0.283 0.332
Ta 0.162 0.410 0.873
Ta 0.825 0.561 0.612
Ta 0.628 0.884 0.880
Ta 0.313 0.065 0.633
In 0.600 0.562 0.018
In 0.381 0.417 0.453
In 0.024 0.671 0.182
In 0.103 0.027 0.022
In 0.872 0.967 0.461
In 0.533 0.183 0.165
F 0.095 0.211 0.931
F 0.425 0.419 0.948
F 0.300 0.572 0.109
F 0.140 0.871 0.119
F 0.806 0.676 0.087
F 0.960 0.467 0.973
F 0.244 0.603 0.839
F 0.382 0.327 0.795
F 0.586 0.093 0.684
F 0.366 0.259 0.566
F 0.448 0.981 0.230
F 0.636 0.378 0.352
F 0.065 0.463 0.388
F 0.432 0.624 0.389
F 0.524 0.590 0.670
F 0.888 0.399 0.820
F 0.657 0.506 0.516
F 0.044 0.053 0.341
F 0.957 0.465 0.237
F 0.191 0.748 0.278
F 0.833 0.360 0.640
F 0.139 0.530 0.540
F 0.248 0.228 0.416
F 0.892 0.895 0.958
F 0.764 0.066 0.843
F 0.765 0.078 0.079
F 0.650 0.376 0.098
F 0.248 0.174 0.094
F 0.455 0.025 0.963
F 0.738 0.837 0.772
F 0.749 0.674 0.897
F 0.002 0.606 0.695
F 0.843 0.761 0.560
F 0.055 0.039 0.560
F 0.208 0.853 0.440
F 0.706 0.747 0.248
F 0.804 0.198 0.451
F 0.323 0.910 0.843
F 0.421 0.764 0.979
F 0.103 0.149 0.712
F 0.816 0.199 0.236
F 0.573 0.023 0.373
F 0.298 0.282 0.252
F 0.257 0.873 0.676
F 0.538 0.985 0.541
F 0.758 0.790 0.404
Zr has 7 or 8 F at 2.00–2.18 Å; Ta has 6 or 7 F at 1.84–2.10 Å; In has 6 to 8 F at 2.03–2.35 Å.
By those neighbours, no two Zr share an anion; no two Ta share an anion; the In polyhedra share corners with one another and form isolated groups and sheets. All the bonds between cations and anions together form sheets.

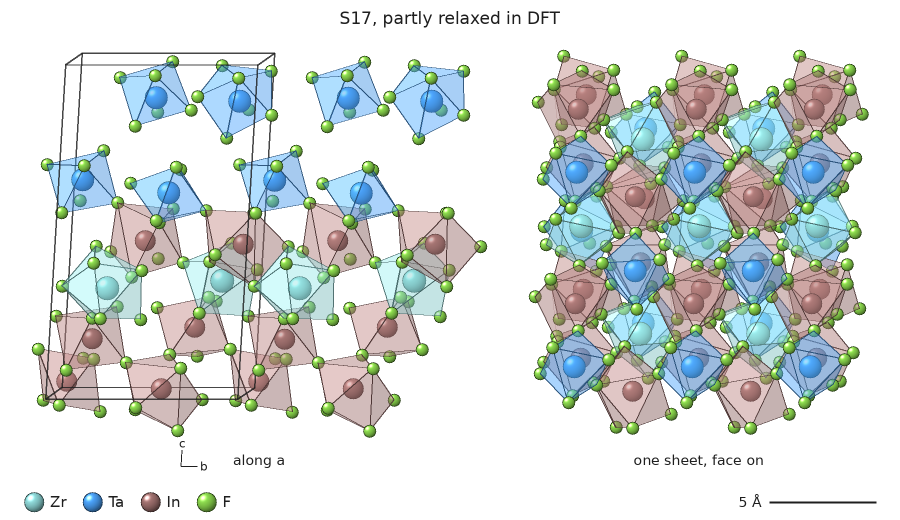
S17, partly relaxed in DFT, seen along a (left) and as one sheet, face on (right), with its conventional cell outlined. Polyhedra are drawn round Zr, Ta and In.

Volume 13.99 Å³/atom. Energy +8.3 meV/atom above DFT's lowest, where the learned potential had +2.3 above its own lowest of these.
On the final k-mesh, 4×3×2, the largest force is 0.033 eV/Å.
The gap is 5.30 eV, and the smallest direct one 5.36 eV.
The valence top lies at k = (0.500, 0.000, 0.000) in the calculated cell's axes, and is 98% F p. Its inverse masses along x, y and z are 0.09, 0.01 and 0.00 per electron mass.
The conduction bottom lies at k = (0.000, 0.000, 0.000) in the calculated cell's axes, and is 63% In s, 15% F p, 10% F s and 8% Ta d. Its inverse masses along x, y and z are 1.27, 1.23 and 0.10 per electron mass.
The relaxation and the bands in r²SCAN+rVV10 took 10061 s on 16 CPU cores (AMD EPYC).
In our DFT code, on that code's own k-mesh, r²SCAN without rVV10 gives a gap of 5.37 eV and the hybrid with 38.9% exact exchange 9.72 eV. That share is 1/ε∞, with ε∞ = 2.57 from r²SCAN's linear response for S218, since this one's own ε∞ wasn't calculated. Adding the shift gives 9.65 eV.
The density of states per eV and atom, smeared by 0.1 eV, against the energy in eV from the valence top. An orbital's share counts only what lies in the atoms' spheres. Energies with no states are left out. Columns: total, F p, Zr d, In s, In p, Ta d.
-5.8: 0.04 0.02 0.00 0.01 0.00 0.00
-5.6: 0.38 0.23 0.00 0.07 0.00 0.03
-5.4: 0.26 0.15 0.00 0.04 0.00 0.02
-5.2: 0.03 0.02 0.00 0.00 0.00 0.00
-5.0: 0.16 0.10 0.00 0.02 0.00 0.01
-4.8: 0.21 0.13 0.00 0.02 0.00 0.01
-4.6: 0.46 0.30 0.00 0.01 0.01 0.06
-4.4: 0.49 0.33 0.00 0.01 0.01 0.05
-4.2: 0.51 0.34 0.00 0.01 0.01 0.03
-4.0: 0.61 0.40 0.00 0.01 0.02 0.04
-3.8: 0.75 0.50 0.01 0.01 0.02 0.06
-3.6: 0.86 0.57 0.01 0.00 0.01 0.07
-3.4: 0.84 0.57 0.01 0.00 0.02 0.06
-3.2: 0.59 0.41 0.01 0.00 0.01 0.03
-3.0: 0.70 0.49 0.01 0.00 0.01 0.02
-2.8: 0.82 0.59 0.01 0.00 0.01 0.02
-2.6: 1.01 0.74 0.01 0.00 0.01 0.01
-2.4: 1.26 0.95 0.01 0.00 0.01 0.01
-2.2: 1.43 1.09 0.01 0.00 0.01 0.01
-2.0: 1.47 1.15 0.00 0.00 0.01 0.01
-1.8: 1.55 1.23 0.00 0.00 0.01 0.01
-1.6: 1.63 1.32 0.00 0.00 0.00 0.01
-1.4: 1.56 1.28 0.00 0.00 0.00 0.00
-1.2: 1.74 1.44 0.00 0.00 0.00 0.00
-1.0: 1.30 1.09 0.00 0.00 0.00 0.00
-0.8: 1.22 1.03 0.00 0.00 0.00 0.00
-0.6: 0.86 0.73 0.00 0.00 0.00 0.00
-0.4: 0.57 0.49 0.00 0.00 0.00 0.00
-0.2: 0.29 0.25 0.00 0.00 0.00 0.00
0.0: 0.17 0.14 0.00 0.00 0.00 0.00
0.2: 0.01 0.01 0.00 0.00 0.00 0.00
5.2: 0.01 0.00 0.00 0.00 0.00 0.00
5.4: 0.02 0.00 0.00 0.01 0.00 0.00
5.6: 0.09 0.02 0.00 0.02 0.00 0.04
5.8: 0.28 0.05 0.00 0.03 0.00 0.17
6.0: 0.55 0.09 0.00 0.04 0.00 0.34
6.2: 0.81 0.14 0.00 0.04 0.00 0.51
6.4: 0.35 0.06 0.01 0.05 0.00 0.18
6.6: 0.26 0.04 0.04 0.09 0.00 0.04
6.8: 0.26 0.04 0.07 0.08 0.00 0.02
7.0: 0.30 0.05 0.12 0.06 0.00 0.01
7.2: 0.14 0.02 0.05 0.04 0.00 0.00
7.4: 0.15 0.03 0.03 0.06 0.00 0.01
7.6: 0.13 0.03 0.02 0.05 0.00 0.01
7.8: 0.15 0.03 0.01 0.04 0.00 0.05
8.0: 0.10 0.02 0.00 0.01 0.00 0.05
8.2: 0.01 0.00 0.00 0.00 0.00 0.00
8.4: 0.14 0.02 0.08 0.00 0.00 0.00
8.6: 0.22 0.03 0.13 0.00 0.00 0.00
8.8: 0.21 0.03 0.12 0.00 0.00 0.00
9.0: 0.11 0.01 0.06 0.00 0.00 0.00
9.2: 0.12 0.02 0.04 0.00 0.00 0.02
9.4: 0.25 0.03 0.05 0.00 0.01 0.07
9.6: 0.18 0.02 0.03 0.00 0.01 0.04
9.8: 0.27 0.03 0.07 0.01 0.01 0.05
10.0: 0.26 0.04 0.06 0.01 0.01 0.05
10.2: 0.24 0.03 0.02 0.01 0.02 0.07
10.4: 0.29 0.04 0.01 0.01 0.02 0.08
10.6: 0.37 0.06 0.01 0.01 0.03 0.12
10.8: 0.36 0.06 0.01 0.01 0.02 0.11
11.0: 0.34 0.06 0.01 0.02 0.02 0.08
11.2: 0.24 0.04 0.01 0.02 0.02 0.04
11.4: 0.23 0.04 0.00 0.02 0.02 0.02
11.6: 0.25 0.04 0.00 0.01 0.03 0.02
11.8: 0.17 0.03 0.00 0.01 0.02 0.01
12.0: 0.22 0.03 0.00 0.01 0.03 0.01
12.2: 0.23 0.03 0.00 0.01 0.04 0.01
12.4: 0.22 0.03 0.00 0.01 0.03 0.01
12.6: 0.24 0.04 0.00 0.01 0.04 0.01
12.8: 0.25 0.04 0.00 0.01 0.04 0.01
13.0: 0.24 0.03 0.00 0.00 0.04 0.01
13.2: 0.28 0.04 0.00 0.00 0.05 0.01
13.4: 0.31 0.04 0.00 0.01 0.05 0.01
13.6: 0.27 0.04 0.00 0.00 0.05 0.00
13.8: 0.28 0.04 0.00 0.00 0.05 0.00

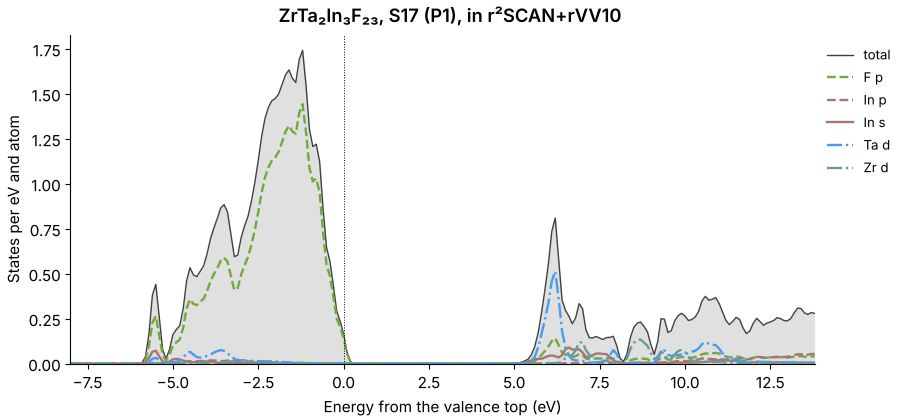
Density of states of S17, smeared by 0.1 eV. The gap on the k-mesh is 5.30 eV. The valence top has most weight on F p, and the conduction bottom on In s. No bands along a path were calculated for this cell of 58 atoms.

S18, an ordered state, has 58 atoms in the cell that was calculated.
Its relaxation, from the learned potential's structure, with the volume in Å³/atom, the pressure in GPa, the largest force in eV/Å and the energy in meV/atom above the last step's:
14.343 +1.86 0.442 +2.52
14.058 +2.32 0.456 +2.07
14.136 -0.38 0.141 +0.40
14.131 -0.09 0.056 +0.14
14.083 +0.19 0.037 +0.04
14.124 -0.27 0.053 +0.02
14.066 +0.16 0.031 +0.02
14.111 -0.01 0.026 0.00
Relaxed:
P1; a 5.370, b 9.491, c 16.381, α 98.5, β 97.1, γ 91.7
Zr 0.551 0.180 0.338
Zr 0.022 0.704 0.331
Ta 0.873 0.581 0.876
Ta 0.196 0.452 0.627
Ta 0.379 0.113 0.882
Ta 0.657 0.948 0.623
In 0.433 0.435 0.024
In 0.641 0.567 0.462
In 0.007 0.329 0.185
In 0.908 0.968 0.025
In 0.089 0.083 0.456
In 0.463 0.822 0.168
F 0.925 0.779 0.935
F 0.610 0.568 0.953
F 0.721 0.428 0.122
F 0.886 0.125 0.122
F 0.180 0.334 0.080
F 0.091 0.539 0.974
F 0.783 0.391 0.841
F 0.158 0.590 0.824
F 0.502 0.896 0.709
F 0.605 0.748 0.560
F 0.529 0.026 0.228
F 0.307 0.634 0.407
F 0.835 0.524 0.355
F 0.462 0.381 0.393
F 0.413 0.396 0.711
F 0.657 0.653 0.798
F 0.459 0.471 0.554
F 0.815 0.265 0.275
F 0.114 0.539 0.245
F 0.349 0.276 0.239
F 0.250 0.645 0.664
F 0.970 0.512 0.531
F 0.818 0.752 0.430
F 0.127 0.099 0.965
F 0.220 0.934 0.842
F 0.248 0.906 0.075
F 0.383 0.619 0.108
F 0.757 0.832 0.097
F 0.562 0.974 0.957
F 0.254 0.151 0.777
F 0.264 0.314 0.903
F 0.904 0.436 0.676
F 0.144 0.256 0.570
F 0.835 0.003 0.531
F 0.872 0.255 0.429
F 0.189 0.107 0.330
F 0.198 0.884 0.400
F 0.692 0.101 0.844
F 0.597 0.234 0.985
F 0.968 0.893 0.667
F 0.174 0.803 0.242
F 0.756 0.007 0.367
F 0.693 0.735 0.260
F 0.698 0.139 0.668
F 0.340 0.980 0.558
F 0.458 0.157 0.460
Zr has 7 or 8 F at 2.03–2.17 Å; Ta has 6 or 7 F at 1.83–2.12 Å; In has 6 to 8 F at 2.02–2.36 Å.
By those neighbours, no two Zr share an anion; no two Ta share an anion; the In polyhedra share corners with one another and form isolated groups and sheets. All the bonds between cations and anions together form sheets.

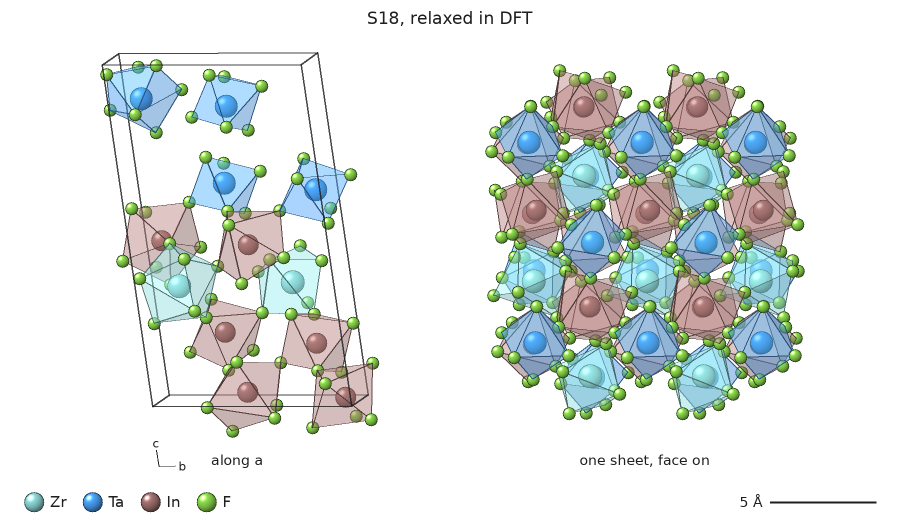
S18, relaxed in DFT, seen along a (left) and as one sheet, face on (right), with its conventional cell outlined. Polyhedra are drawn round Zr, Ta and In.

Volume 14.11 Å³/atom. Energy +8.8 meV/atom above DFT's lowest, where the learned potential had +2.4 above its own lowest of these.
On the final k-mesh, 5×3×2, the largest force is 0.021 eV/Å.
The gap is 5.35 eV, and the smallest direct one 5.41 eV.
The valence top lies at k = (0.400, 0.333, 0.000) in the calculated cell's axes, and is 98% F p. Its inverse masses along x, y and z are 0.09, 0.01 and 0.00 per electron mass.
The conduction bottom lies at k = (0.000, 0.000, 0.000) in the calculated cell's axes, and is 64% In s, 15% F p, 11% F s and 6% Ta d. Its inverse masses along x, y and z are 1.26, 1.31 and 0.07 per electron mass.
The relaxation and the bands in r²SCAN+rVV10 took 13990 s on 16 CPU cores (AMD EPYC).
In our DFT code, on that code's own k-mesh, r²SCAN without rVV10 gives a gap of 5.41 eV and the hybrid with 38.9% exact exchange 9.72 eV. That share is 1/ε∞, with ε∞ = 2.57 from r²SCAN's linear response for S218, since this one's own ε∞ wasn't calculated. Adding the shift gives 9.66 eV.
The density of states per eV and atom, smeared by 0.1 eV, against the energy in eV from the valence top. An orbital's share counts only what lies in the atoms' spheres. Energies with no states are left out. Columns: total, F p, Zr d, In s, In p, Ta d.
-5.8: 0.07 0.04 0.00 0.01 0.00 0.00
-5.6: 0.31 0.18 0.00 0.06 0.00 0.02
-5.4: 0.16 0.10 0.00 0.03 0.00 0.01
-5.2: 0.14 0.09 0.00 0.02 0.00 0.01
-5.0: 0.19 0.12 0.00 0.03 0.00 0.01
-4.8: 0.25 0.16 0.00 0.02 0.01 0.02
-4.6: 0.33 0.22 0.00 0.01 0.01 0.04
-4.4: 0.39 0.26 0.00 0.01 0.01 0.03
-4.2: 0.51 0.34 0.00 0.01 0.01 0.04
-4.0: 0.64 0.42 0.00 0.01 0.02 0.05
-3.8: 0.73 0.48 0.01 0.01 0.02 0.06
-3.6: 0.81 0.54 0.01 0.00 0.02 0.06
-3.4: 0.82 0.55 0.01 0.00 0.01 0.06
-3.2: 0.75 0.51 0.01 0.00 0.01 0.04
-3.0: 0.77 0.54 0.01 0.00 0.01 0.03
-2.8: 0.79 0.57 0.01 0.00 0.01 0.02
-2.6: 0.93 0.69 0.01 0.00 0.01 0.02
-2.4: 1.06 0.80 0.01 0.00 0.01 0.01
-2.2: 1.36 1.04 0.01 0.00 0.01 0.01
-2.0: 1.54 1.20 0.00 0.00 0.01 0.01
-1.8: 1.50 1.18 0.00 0.00 0.01 0.01
-1.6: 1.59 1.28 0.00 0.00 0.00 0.01
-1.4: 1.75 1.43 0.00 0.00 0.00 0.00
-1.2: 1.64 1.35 0.00 0.00 0.00 0.00
-1.0: 1.33 1.11 0.00 0.00 0.00 0.00
-0.8: 1.15 0.97 0.00 0.00 0.00 0.00
-0.6: 0.91 0.77 0.00 0.00 0.00 0.00
-0.4: 0.67 0.57 0.00 0.00 0.00 0.00
-0.2: 0.48 0.41 0.00 0.00 0.00 0.00
0.0: 0.21 0.18 0.00 0.00 0.00 0.00
0.2: 0.01 0.01 0.00 0.00 0.00 0.00
5.4: 0.02 0.00 0.00 0.01 0.00 0.00
5.6: 0.06 0.01 0.00 0.02 0.00 0.02
5.8: 0.24 0.04 0.00 0.03 0.00 0.13
6.0: 0.53 0.09 0.00 0.03 0.00 0.33
6.2: 0.46 0.08 0.01 0.05 0.00 0.26
6.4: 0.52 0.09 0.04 0.08 0.00 0.24
6.6: 0.62 0.10 0.09 0.07 0.00 0.26
6.8: 0.28 0.04 0.08 0.05 0.00 0.05
7.0: 0.19 0.03 0.05 0.05 0.00 0.02
7.2: 0.14 0.03 0.04 0.04 0.00 0.01
7.4: 0.18 0.04 0.04 0.07 0.00 0.01
7.6: 0.16 0.03 0.02 0.07 0.00 0.01
7.8: 0.05 0.01 0.00 0.02 0.00 0.00
8.0: 0.11 0.02 0.00 0.00 0.00 0.06
8.2: 0.08 0.01 0.01 0.00 0.00 0.03
8.4: 0.11 0.01 0.06 0.00 0.00 0.00
8.6: 0.17 0.02 0.09 0.00 0.00 0.00
8.8: 0.27 0.04 0.15 0.01 0.01 0.00
9.0: 0.25 0.03 0.14 0.01 0.01 0.00
9.2: 0.09 0.01 0.02 0.00 0.00 0.02
9.4: 0.16 0.02 0.00 0.00 0.00 0.07
9.6: 0.15 0.02 0.02 0.00 0.01 0.04
9.8: 0.24 0.03 0.05 0.00 0.01 0.05
10.0: 0.27 0.04 0.06 0.01 0.02 0.06
10.2: 0.28 0.04 0.03 0.01 0.02 0.07
10.4: 0.26 0.04 0.02 0.01 0.02 0.07
10.6: 0.31 0.05 0.01 0.01 0.02 0.08
10.8: 0.31 0.05 0.01 0.01 0.02 0.08
11.0: 0.36 0.06 0.01 0.02 0.03 0.09
11.2: 0.34 0.05 0.01 0.02 0.03 0.07
11.4: 0.25 0.04 0.00 0.02 0.02 0.04
11.6: 0.22 0.03 0.00 0.01 0.02 0.02
11.8: 0.21 0.03 0.00 0.01 0.03 0.01
12.0: 0.22 0.03 0.00 0.01 0.03 0.01
12.2: 0.24 0.04 0.00 0.01 0.03 0.01
12.4: 0.22 0.03 0.00 0.01 0.03 0.01
12.6: 0.23 0.03 0.00 0.01 0.03 0.01
12.8: 0.24 0.03 0.00 0.00 0.04 0.01
13.0: 0.28 0.04 0.00 0.00 0.04 0.01
13.2: 0.32 0.04 0.00 0.00 0.05 0.01
13.4: 0.28 0.04 0.00 0.00 0.05 0.01
13.6: 0.27 0.04 0.00 0.00 0.05 0.00

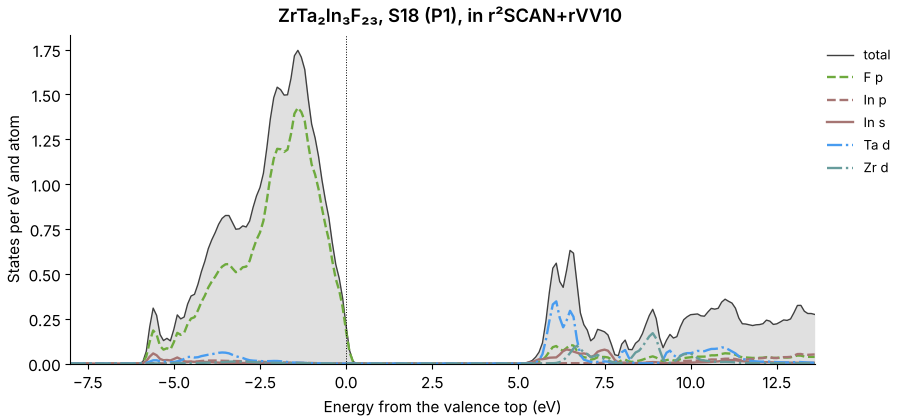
Density of states of S18, smeared by 0.1 eV. The gap on the k-mesh is 5.35 eV. The valence top has most weight on F p, and the conduction bottom on In s. No bands along a path were calculated for this cell of 58 atoms.

S218, an ordered state, has 58 atoms in the cell that was calculated.
Its relaxation, from the learned potential's structure, with the volume in Å³/atom, the pressure in GPa, the largest force in eV/Å and the energy in meV/atom above the last step's:
12.248 +2.11 0.405 +2.15
12.032 +3.30 0.404 +2.79
12.267 -0.25 0.135 +0.28
12.282 +0.40 0.166 +0.17
12.323 -0.01 0.055 +0.19
12.332 -0.39 0.022 +0.11
12.282 -0.16 0.129 +0.16
12.296 -0.31 0.079 +0.02
12.194 +0.12 0.310 +0.43
12.249 +0.12 0.056 +0.02
12.265 +0.03 0.042 -0.02
12.289 -0.27 0.044 0.00
The relaxation didn't finish. Its last structure:
P1; a 6.888, b 10.699, c 11.040, α 61.1, β 87.8, γ 89.3
Zr 0.680 0.289 0.882
Zr 0.364 0.650 0.650
Ta 0.025 0.511 0.007
Ta 0.992 0.996 0.519
Ta 0.018 0.505 0.528
Ta 0.010 0.003 0.999
In 0.670 0.808 0.358
In 0.690 0.814 0.840
In 0.697 0.307 0.355
In 0.363 0.158 0.172
In 0.339 0.642 0.174
In 0.329 0.150 0.691
F 0.723 0.071 0.463
F 0.451 0.256 0.284
F 0.584 0.020 0.263
F 0.485 0.783 0.994
F 0.469 0.768 0.248
F 0.551 0.006 0.743
F 0.506 0.271 0.516
F 0.153 0.318 0.079
F 0.468 0.729 0.770
F 0.577 0.512 0.252
F 0.498 0.122 0.005
F 0.555 0.492 0.773
F 0.504 0.270 0.749
F 0.203 0.524 0.375
F 0.847 0.363 0.163
F 0.178 0.046 0.358
F 0.016 0.563 0.155
F 0.806 0.106 0.864
F 0.549 0.328 0.029
F 0.865 0.364 0.701
F 0.882 0.433 0.903
F 0.881 0.165 0.032
F 0.839 0.419 0.454
F 0.152 0.817 0.612
F 0.299 0.537 0.053
F 0.862 0.860 0.967
F 0.923 0.025 0.674
F 0.827 0.911 0.157
F 0.171 0.025 0.133
F 0.991 0.212 0.411
F 0.177 0.975 0.860
F 0.122 0.302 0.586
F 0.550 0.608 0.518
F 0.240 0.054 0.571
F 0.753 0.597 0.977
F 0.812 0.830 0.657
F 0.896 0.666 0.364
F 0.050 0.711 0.884
F 0.895 0.609 0.606
F 0.900 0.896 0.417
F 0.142 0.816 0.110
F 0.152 0.180 0.875
F 0.224 0.460 0.665
F 0.195 0.683 0.475
F 0.494 0.834 0.508
F 0.199 0.536 0.841
Zr has 8 F at 2.02–2.23 Å; Ta has 8 F at 1.89–2.12 Å; In has 6 or 7 F at 2.03–2.44 Å (uncounted ones from 2.48).
By those neighbours, the Zr polyhedra share corners with one another and form isolated groups; no two Ta share an anion; the In polyhedra share corners with one another and form sheets. All the bonds between cations and anions together form a three-dimensional network.

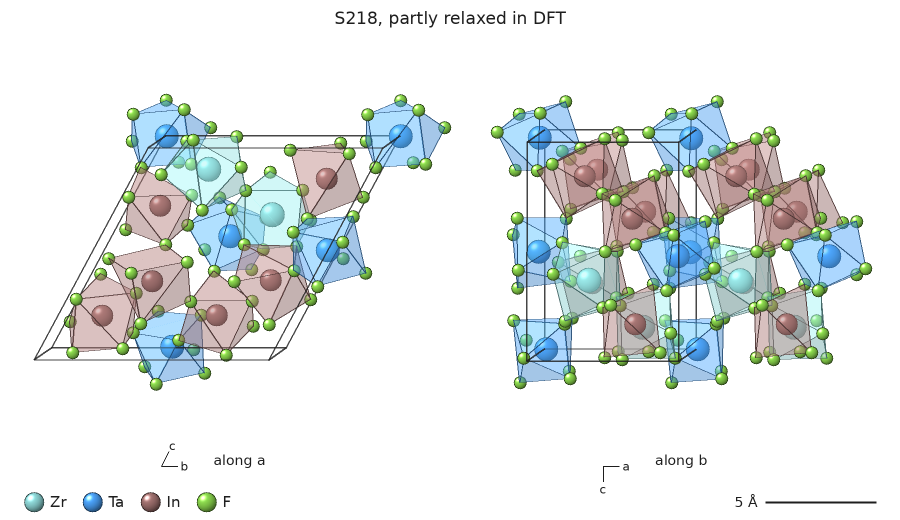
S218, partly relaxed in DFT, seen along a (left) and along b (right), with its conventional cell outlined. Polyhedra are drawn round Zr, Ta and In.

Volume 12.27 Å³/atom. Energy 0.0 meV/atom above DFT's lowest, where the learned potential had +8.1 above its own lowest of these.
On the final k-mesh, 4×3×3, the largest force is 0.038 eV/Å.
The gap is 5.48 eV, and the smallest direct one 5.49 eV.
The valence top lies at k = (0.000, 0.333, 0.333) in the calculated cell's axes, and is 100% F p. Its inverse masses along x, y and z are 0.42, 0.02 and 0.01 per electron mass.
The conduction bottom lies at k = (0.250, 0.333, 0.333) in the calculated cell's axes, and is 73% Ta d, 15% F p and 6% In s. Its inverse masses along x, y and z are 0.06, 0.07 and 0.12 per electron mass.
The relaxation and the bands in r²SCAN+rVV10 took 17728 s on 16 CPU cores (Intel(R) Xeon(R) Processor).
In our DFT code, on that code's own k-mesh, r²SCAN without rVV10 gives a gap of 5.49 eV and the hybrid with 38.9% exact exchange 9.84 eV. That share is 1/ε∞, with ε∞ = 2.57 from r²SCAN's linear response for this state. Adding the shift gives 9.83 eV.
The density of states per eV and atom, smeared by 0.1 eV, against the energy in eV from the valence top. An orbital's share counts only what lies in the atoms' spheres. Energies with no states are left out. Columns: total, F p, Zr d, In s, In p, Ta d.
-5.8: 0.02 0.01 0.00 0.00 0.00 0.00
-5.6: 0.13 0.08 0.00 0.02 0.00 0.00
-5.4: 0.23 0.14 0.00 0.04 0.00 0.01
-5.2: 0.30 0.18 0.00 0.04 0.00 0.02
-5.0: 0.27 0.17 0.00 0.03 0.00 0.02
-4.8: 0.37 0.24 0.00 0.01 0.00 0.03
-4.6: 0.61 0.40 0.01 0.01 0.01 0.05
-4.4: 0.67 0.43 0.01 0.01 0.01 0.07
-4.2: 0.69 0.45 0.01 0.01 0.01 0.07
-4.0: 0.67 0.44 0.01 0.01 0.01 0.06
-3.8: 0.62 0.41 0.01 0.01 0.01 0.04
-3.6: 0.53 0.36 0.01 0.01 0.01 0.03
-3.4: 0.62 0.43 0.01 0.01 0.01 0.02
-3.2: 0.72 0.51 0.01 0.01 0.01 0.02
-3.0: 0.84 0.60 0.01 0.00 0.02 0.01
-2.8: 0.89 0.65 0.01 0.00 0.01 0.01
-2.6: 0.89 0.66 0.01 0.00 0.01 0.01
-2.4: 0.97 0.73 0.01 0.00 0.01 0.01
-2.2: 1.06 0.81 0.00 0.00 0.01 0.01
-2.0: 1.03 0.79 0.00 0.00 0.01 0.01
-1.8: 1.01 0.79 0.00 0.00 0.01 0.01
-1.6: 0.87 0.69 0.00 0.00 0.01 0.01
-1.4: 1.00 0.80 0.00 0.00 0.01 0.01
-1.2: 1.28 1.05 0.00 0.00 0.01 0.01
-1.0: 1.59 1.32 0.00 0.00 0.00 0.00
-0.8: 1.70 1.43 0.00 0.00 0.00 0.00
-0.6: 1.69 1.43 0.00 0.00 0.00 0.00
-0.4: 1.38 1.19 0.00 0.00 0.00 0.00
-0.2: 0.89 0.77 0.00 0.00 0.00 0.00
0.0: 0.24 0.21 0.00 0.00 0.00 0.00
0.2: 0.01 0.01 0.00 0.00 0.00 0.00
5.4: 0.16 0.02 0.00 0.01 0.00 0.10
5.6: 0.46 0.07 0.00 0.01 0.00 0.31
5.8: 0.09 0.01 0.00 0.01 0.00 0.05
6.0: 0.10 0.02 0.00 0.05 0.00 0.01
6.2: 0.18 0.03 0.04 0.06 0.00 0.02
6.4: 0.25 0.03 0.07 0.06 0.00 0.04
6.6: 0.26 0.04 0.07 0.06 0.00 0.05
6.8: 0.23 0.04 0.03 0.06 0.00 0.06
7.0: 0.29 0.04 0.03 0.07 0.01 0.10
7.2: 0.31 0.05 0.04 0.05 0.00 0.12
7.4: 0.29 0.04 0.03 0.04 0.00 0.12
7.6: 0.31 0.05 0.03 0.02 0.00 0.15
7.8: 0.34 0.06 0.03 0.02 0.00 0.17
8.0: 0.33 0.06 0.05 0.03 0.00 0.14
8.2: 0.40 0.07 0.09 0.03 0.01 0.15
8.4: 0.44 0.08 0.08 0.03 0.01 0.18
8.6: 0.36 0.07 0.10 0.03 0.00 0.11
8.8: 0.19 0.04 0.06 0.02 0.00 0.04
9.0: 0.09 0.01 0.03 0.00 0.00 0.02
9.2: 0.17 0.03 0.05 0.00 0.00 0.05
9.4: 0.32 0.06 0.07 0.01 0.01 0.13
9.6: 0.25 0.05 0.05 0.01 0.00 0.11
9.8: 0.23 0.04 0.07 0.00 0.00 0.07
10.0: 0.15 0.03 0.06 0.00 0.00 0.04
10.2: 0.01 0.00 0.00 0.00 0.00 0.00
10.8: 0.04 0.01 0.00 0.00 0.01 0.00
11.0: 0.17 0.02 0.00 0.01 0.02 0.00
11.2: 0.22 0.03 0.00 0.01 0.04 0.00
11.4: 0.22 0.03 0.00 0.01 0.04 0.00
11.6: 0.21 0.03 0.00 0.01 0.04 0.00
11.8: 0.22 0.03 0.00 0.01 0.04 0.00
12.0: 0.23 0.03 0.00 0.01 0.04 0.00
12.2: 0.19 0.03 0.00 0.01 0.04 0.00
12.4: 0.19 0.03 0.00 0.01 0.04 0.00
12.6: 0.18 0.03 0.00 0.00 0.04 0.00
12.8: 0.15 0.02 0.00 0.00 0.04 0.00
13.0: 0.23 0.03 0.00 0.01 0.06 0.00
13.2: 0.22 0.03 0.00 0.01 0.05 0.00
13.4: 0.24 0.04 0.00 0.01 0.06 0.00
13.6: 0.21 0.03 0.00 0.01 0.05 0.00
13.8: 0.22 0.03 0.00 0.01 0.05 0.00
14.0: 0.23 0.03 0.00 0.01 0.05 0.00

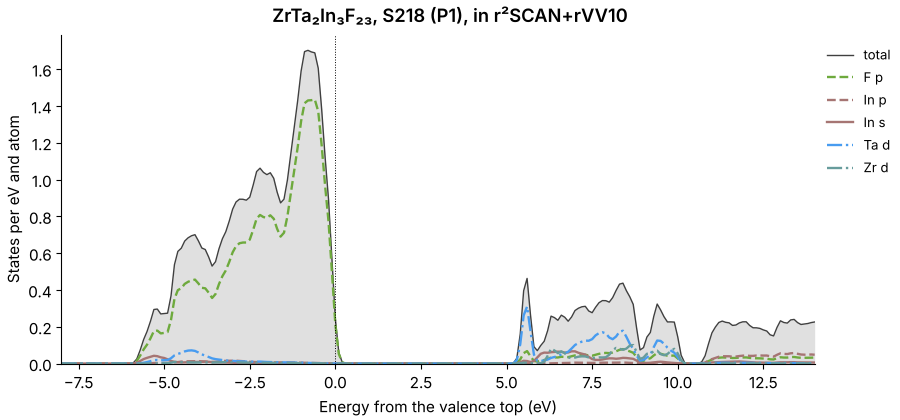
Density of states of S218, smeared by 0.1 eV. The gap on the k-mesh is 5.48 eV. The valence top has most weight on F p, and the conduction bottom on Ta d. No bands along a path were calculated for this cell of 58 atoms.

S34, an ordered state, has 58 atoms in the cell that was calculated.
Relaxed:
P1; a 5.432, b 9.604, c 16.261, α 79.6, β 82.5, γ 86.6
Zr 0.791 0.126 0.670
Zr 0.313 0.594 0.671
Ta 0.607 0.969 0.124
Ta 0.409 0.363 0.374
Ta 0.109 0.464 0.116
Ta 0.890 0.855 0.384
In 0.175 0.836 0.978
In 0.826 0.455 0.545
In 0.737 0.735 0.824
In 0.614 0.368 0.979
In 0.305 0.000 0.544
In 0.190 0.227 0.832
F 0.961 0.291 0.931
F 0.824 0.920 0.022
F 0.032 0.735 0.895
F 0.341 0.538 0.006
F 0.531 0.791 0.931
F 0.340 0.968 0.050
F 0.541 0.779 0.156
F 0.895 0.957 0.175
F 0.145 0.802 0.308
F 0.893 0.663 0.451
F 0.172 0.434 0.764
F 0.032 0.577 0.601
F 0.621 0.472 0.686
F 0.014 0.301 0.631
F 0.135 0.302 0.336
F 0.398 0.044 0.204
F 0.173 0.414 0.470
F 0.001 0.693 0.730
F 0.719 0.944 0.768
F 0.462 0.701 0.751
F 0.393 0.547 0.319
F 0.683 0.414 0.431
F 0.490 0.570 0.551
F 0.291 0.302 0.062
F 0.683 0.158 0.061
F 0.474 0.261 0.898
F 0.186 0.015 0.888
F 0.688 0.525 0.873
F 0.849 0.485 0.037
F 0.948 0.527 0.212
F 0.078 0.685 0.085
F 0.630 0.288 0.298
F 0.435 0.176 0.453
F 0.627 0.906 0.471
F 0.605 0.276 0.586
F 0.119 0.011 0.671
F 0.317 0.792 0.601
F 0.940 0.300 0.163
F 0.405 0.452 0.164
F 0.639 0.811 0.326
F 0.446 0.176 0.736
F 0.593 0.999 0.617
F 0.886 0.184 0.779
F 0.893 0.044 0.335
F 0.131 0.899 0.457
F 0.977 0.118 0.539
Zr has 7 or 8 F at 2.00–2.26 Å; Ta has 6 or 7 F at 1.83–2.09 Å; In has 6 to 8 F at 2.04–2.45 Å.
By those neighbours, no two Zr share an anion; no two Ta share an anion; the In polyhedra share corners with one another and form isolated groups and sheets. All the bonds between cations and anions together form sheets.
Volume 14.25 Å³/atom. Energy +10.4 meV/atom above DFT's lowest, where the learned potential had +3.0 above its own lowest of these.
On the final k-mesh, 4×3×2, the largest force is 0.039 eV/Å.
The gap is 5.37 eV, and the smallest direct one 5.38 eV.
The valence top lies at k = (0.500, 0.333, 0.000) in the calculated cell's axes, and is 98% F p. Its inverse masses along x, y and z are 0.02, 0.02 and 0.01 per electron mass.
The conduction bottom lies at k = (0.000, 0.000, 0.000) in the calculated cell's axes, and is 62% In s, 14% F p, 10% F s and 9% Ta d. Its inverse masses along x, y and z are 1.33, 1.28 and 0.06 per electron mass.
The relaxation and the bands in r²SCAN+rVV10 took 17356 s on 16 CPU cores (Intel(R) Xeon(R) Processor).
In our DFT code, on that code's own k-mesh, r²SCAN without rVV10 gives a gap of 5.42 eV and the hybrid with 38.9% exact exchange 9.68 eV. That share is 1/ε∞, with ε∞ = 2.57 from r²SCAN's linear response for S218, since this one's own ε∞ wasn't calculated. Adding the shift gives 9.63 eV.

S57, an ordered state, has 58 atoms in the cell that was calculated.
The relaxation didn't finish. Its last structure:
P1; a 5.343, b 9.601, c 16.208, α 81.4, β 83.4, γ 84.6
Zr 0.781 0.189 0.666
Zr 0.282 0.687 0.660
Ta 0.055 0.592 0.115
Ta 0.413 0.447 0.371
Ta 0.501 0.090 0.110
Ta 0.904 0.924 0.359
In 0.626 0.451 0.963
In 0.849 0.582 0.542
In 0.191 0.332 0.815
In 0.138 0.976 0.971
In 0.332 0.055 0.514
In 0.698 0.828 0.818
F 0.011 0.777 0.049
F 0.281 0.552 0.009
F 0.505 0.342 0.879
F 0.160 0.123 0.862
F 0.987 0.372 0.928
F 0.776 0.557 0.050
F 0.085 0.398 0.145
F 0.346 0.627 0.156
F 0.113 0.864 0.271
F 0.900 0.731 0.418
F 0.673 0.466 0.443
F 0.143 0.515 0.627
F 0.639 0.592 0.668
F 0.802 0.371 0.586
F 0.136 0.432 0.314
F 0.840 0.639 0.205
F 0.166 0.486 0.468
F 0.446 0.291 0.715
F 0.207 0.545 0.774
F 0.890 0.314 0.748
F 0.418 0.638 0.335
F 0.484 0.672 0.534
F 0.016 0.756 0.568
F 0.578 0.294 0.066
F 0.786 0.072 0.013
F 0.965 0.875 0.889
F 0.707 0.618 0.873
F 0.456 0.868 0.922
F 0.308 0.152 0.007
F 0.708 0.935 0.155
F 0.582 0.163 0.204
F 0.645 0.387 0.288
F 0.389 0.243 0.426
F 0.684 0.973 0.462
F 0.511 0.157 0.589
F 0.091 0.084 0.696
F 0.377 0.889 0.607
F 0.359 0.920 0.077
F 0.173 0.104 0.163
F 0.601 0.913 0.318
F 0.954 0.783 0.719
F 0.631 0.032 0.754
F 0.408 0.779 0.757
F 0.925 0.116 0.329
F 0.182 0.943 0.430
F 0.973 0.127 0.549
Zr has 7 or 8 F at 1.93–2.21 Å; Ta has 6 or 7 F at 1.83–2.07 Å; In has 6 to 8 F at 2.02–2.41 Å.
By those neighbours, no two Zr share an anion; no two Ta share an anion; the In polyhedra share corners with one another and form isolated groups and sheets. All the bonds between cations and anions together form sheets.
Volume 14.04 Å³/atom. Energy +11.6 meV/atom above DFT's lowest, where the learned potential had +3.9 above its own lowest of these.
On the final k-mesh, 5×3×2, the largest force is 0.047 eV/Å.
The gap is 5.47 eV, and the smallest direct one 5.49 eV.
The valence top lies at k = (0.400, 0.333, 0.000) in the calculated cell's axes, and is 99% F p. Its inverse masses along x, y and z are 0.03, 0.01 and 0.01 per electron mass.
The conduction bottom lies at k = (0.000, 0.000, 0.000) in the calculated cell's axes, and is 62% In s, 14% F p, 11% F s and 9% Ta d. Its inverse masses along x, y and z are 1.30, 1.36 and 0.08 per electron mass.
The relaxation and the bands in r²SCAN+rVV10 took 22856 s on 16 CPU cores (AMD EPYC).
In our DFT code, on that code's own k-mesh, r²SCAN without rVV10 gives a gap of 5.53 eV and the hybrid with 38.9% exact exchange 9.81 eV. That share is 1/ε∞, with ε∞ = 2.57 from r²SCAN's linear response for S218, since this one's own ε∞ wasn't calculated. Adding the shift gives 9.76 eV.

S6, an ordered state, has 58 atoms in the cell that was calculated.
Its relaxation, from the learned potential's structure, with the volume in Å³/atom, the pressure in GPa, the largest force in eV/Å and the energy in meV/atom above the last step's:
14.447 +1.79 0.439 +3.11
14.160 +2.24 0.438 +2.47
14.050 +0.23 0.222 +0.53
14.266 -0.43 0.103 +0.58
14.211 +0.01 0.049 +0.33
14.085 +0.41 0.288 +0.30
14.117 -0.07 0.069 +0.12
13.926 +0.03 0.271 +0.27
14.003 +0.06 0.053 +0.02
14.030 +0.08 0.123 +0.02
14.063 -0.08 0.037 0.00
Relaxed:
P1; a 5.301, b 9.882, c 15.904, α 81.2, β 82.4, γ 87.0
Zr 0.788 0.188 0.672
Zr 0.298 0.658 0.674
Ta 0.139 0.601 0.122
Ta 0.393 0.390 0.376
Ta 0.596 0.112 0.119
Ta 0.874 0.885 0.380
In 0.622 0.472 0.982
In 0.814 0.506 0.546
In 0.191 0.318 0.835
In 0.165 0.951 0.975
In 0.298 0.047 0.542
In 0.729 0.821 0.826
F 0.010 0.782 0.051
F 0.310 0.613 0.993
F 0.468 0.420 0.878
F 0.283 0.135 0.909
F 0.945 0.357 0.942
F 0.879 0.532 0.062
F 0.053 0.452 0.206
F 0.414 0.704 0.134
F 0.151 0.857 0.301
F 0.918 0.705 0.449
F 0.663 0.015 0.765
F 0.015 0.633 0.603
F 0.594 0.528 0.690
F 0.999 0.362 0.640
F 0.110 0.303 0.358
F 0.938 0.692 0.202
F 0.169 0.453 0.476
F 0.448 0.254 0.738
F 0.118 0.507 0.763
F 0.907 0.226 0.788
F 0.327 0.561 0.316
F 0.669 0.462 0.427
F 0.486 0.630 0.551
F 0.423 0.454 0.109
F 0.851 0.224 0.132
F 0.042 0.898 0.869
F 0.792 0.632 0.896
F 0.520 0.870 0.938
F 0.820 0.053 0.016
F 0.730 0.953 0.176
F 0.360 0.156 0.207
F 0.610 0.334 0.287
F 0.465 0.214 0.452
F 0.608 0.941 0.470
F 0.600 0.331 0.584
F 0.105 0.061 0.672
F 0.328 0.848 0.607
F 0.327 0.010 0.080
F 0.497 0.256 0.029
F 0.626 0.806 0.335
F 0.979 0.765 0.728
F 0.597 0.066 0.610
F 0.446 0.743 0.768
F 0.819 0.061 0.323
F 0.103 0.952 0.455
F 0.994 0.183 0.539
Zr has 7 or 8 F at 1.99–2.25 Å; Ta has 6 or 7 F at 1.84–2.11 Å; In has 6 to 8 F at 2.04–2.46 Å.
By those neighbours, no two Zr share an anion; no two Ta share an anion; the In polyhedra share corners with one another and form isolated groups and sheets. All the bonds between cations and anions together form sheets.

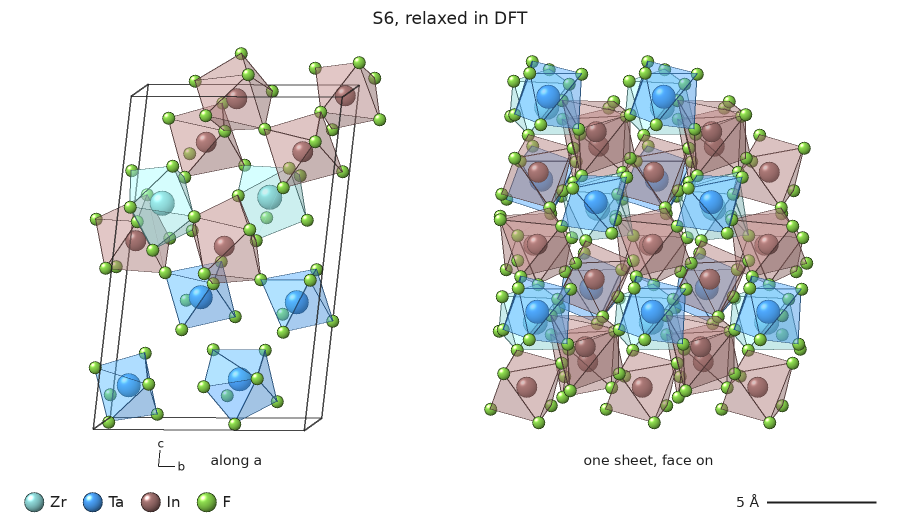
S6, relaxed in DFT, seen along a (left) and as one sheet, face on (right), with its conventional cell outlined. Polyhedra are drawn round Zr, Ta and In.

Volume 14.06 Å³/atom. Energy +8.1 meV/atom above DFT's lowest, where the learned potential had +1.7 above its own lowest of these.
On the final k-mesh, 5×3×2, the largest force is 0.034 eV/Å.
The gap is 5.21 eV, and the smallest direct one 5.22 eV.
The valence top lies at k = (0.400, 0.333, 0.000) in the calculated cell's axes, and is 99% F p. Its inverse masses along x, y and z are 0.01, 0.01 and 0.00 per electron mass.
The conduction bottom lies at k = (0.000, 0.000, 0.000) in the calculated cell's axes, and is 61% In s, 14% F p, 11% F s and 10% Ta d. Its inverse masses along x, y and z are 1.21, 1.46 and 0.08 per electron mass.
The relaxation and the bands in r²SCAN+rVV10 took 23376 s on 16 CPU cores (AMD EPYC).
In our DFT code, on that code's own k-mesh, r²SCAN without rVV10 gives a gap of 5.26 eV and the hybrid with 38.9% exact exchange 9.54 eV. That share is 1/ε∞, with ε∞ = 2.57 from r²SCAN's linear response for S218, since this one's own ε∞ wasn't calculated. Adding the shift gives 9.49 eV.
The density of states per eV and atom, smeared by 0.1 eV, against the energy in eV from the valence top. An orbital's share counts only what lies in the atoms' spheres. Energies with no states are left out. Columns: total, F p, Zr d, In s, In p, Ta d.
-6.0: 0.02 0.01 0.00 0.00 0.00 0.00
-5.8: 0.22 0.13 0.00 0.04 0.00 0.01
-5.6: 0.29 0.17 0.00 0.05 0.00 0.02
-5.4: 0.16 0.10 0.00 0.03 0.00 0.01
-5.2: 0.06 0.04 0.00 0.01 0.00 0.00
-5.0: 0.25 0.16 0.00 0.03 0.01 0.01
-4.8: 0.31 0.20 0.00 0.02 0.01 0.03
-4.6: 0.46 0.31 0.00 0.01 0.01 0.05
-4.4: 0.43 0.29 0.00 0.01 0.01 0.03
-4.2: 0.60 0.40 0.00 0.01 0.02 0.04
-4.0: 0.63 0.41 0.00 0.01 0.02 0.05
-3.8: 0.72 0.48 0.01 0.00 0.01 0.06
-3.6: 0.90 0.60 0.01 0.00 0.02 0.06
-3.4: 0.93 0.63 0.01 0.00 0.02 0.06
-3.2: 0.73 0.51 0.01 0.00 0.01 0.03
-3.0: 0.66 0.47 0.01 0.00 0.01 0.02
-2.8: 0.87 0.63 0.01 0.00 0.01 0.01
-2.6: 1.09 0.81 0.01 0.00 0.01 0.01
-2.4: 1.35 1.03 0.01 0.00 0.01 0.01
-2.2: 1.50 1.16 0.00 0.00 0.01 0.01
-2.0: 1.49 1.17 0.00 0.00 0.01 0.01
-1.8: 1.62 1.30 0.00 0.00 0.00 0.01
-1.6: 1.68 1.37 0.00 0.00 0.00 0.01
-1.4: 1.66 1.37 0.00 0.00 0.00 0.00
-1.2: 1.46 1.22 0.00 0.00 0.00 0.00
-1.0: 1.25 1.05 0.00 0.00 0.00 0.00
-0.8: 1.17 0.99 0.00 0.00 0.00 0.00
-0.6: 0.80 0.68 0.00 0.00 0.00 0.00
-0.4: 0.31 0.27 0.00 0.00 0.00 0.00
-0.2: 0.04 0.03 0.00 0.00 0.00 0.00
0.0: 0.14 0.12 0.00 0.00 0.00 0.00
0.2: 0.02 0.01 0.00 0.00 0.00 0.00
5.2: 0.01 0.00 0.00 0.01 0.00 0.00
5.4: 0.05 0.01 0.00 0.02 0.00 0.01
5.6: 0.19 0.03 0.00 0.02 0.00 0.11
5.8: 0.41 0.07 0.00 0.03 0.00 0.25
6.0: 0.55 0.09 0.01 0.04 0.00 0.33
6.2: 0.51 0.09 0.01 0.06 0.00 0.28
6.4: 0.45 0.08 0.05 0.08 0.00 0.18
6.6: 0.38 0.06 0.08 0.08 0.00 0.09
6.8: 0.35 0.05 0.12 0.06 0.00 0.05
7.0: 0.19 0.03 0.05 0.05 0.00 0.01
7.2: 0.09 0.02 0.02 0.04 0.00 0.01
7.4: 0.16 0.03 0.02 0.06 0.00 0.01
7.6: 0.09 0.02 0.02 0.04 0.00 0.01
7.8: 0.06 0.01 0.02 0.01 0.00 0.01
8.0: 0.21 0.03 0.06 0.01 0.00 0.06
8.2: 0.17 0.02 0.07 0.01 0.00 0.03
8.4: 0.18 0.02 0.10 0.01 0.00 0.00
8.6: 0.10 0.01 0.05 0.00 0.00 0.00
8.8: 0.13 0.02 0.07 0.00 0.00 0.00
9.0: 0.04 0.01 0.02 0.00 0.00 0.00
9.2: 0.15 0.02 0.05 0.00 0.01 0.02
9.4: 0.24 0.03 0.05 0.01 0.01 0.06
9.6: 0.29 0.04 0.09 0.01 0.02 0.04
9.8: 0.27 0.03 0.05 0.01 0.02 0.05
10.0: 0.26 0.04 0.02 0.01 0.02 0.07
10.2: 0.29 0.04 0.01 0.01 0.02 0.09
10.4: 0.33 0.05 0.01 0.01 0.02 0.11
10.6: 0.34 0.05 0.01 0.01 0.02 0.11
10.8: 0.35 0.06 0.01 0.01 0.02 0.11
11.0: 0.25 0.04 0.00 0.01 0.02 0.06
11.2: 0.25 0.04 0.01 0.01 0.03 0.03
11.4: 0.21 0.03 0.00 0.01 0.02 0.02
11.6: 0.24 0.04 0.00 0.01 0.03 0.02
11.8: 0.27 0.04 0.00 0.01 0.04 0.02
12.0: 0.27 0.04 0.00 0.01 0.04 0.01
12.2: 0.22 0.03 0.00 0.01 0.03 0.01
12.4: 0.21 0.03 0.00 0.01 0.03 0.01
12.6: 0.23 0.03 0.00 0.01 0.04 0.01
12.8: 0.26 0.04 0.00 0.01 0.04 0.01
13.0: 0.28 0.04 0.00 0.01 0.05 0.01
13.2: 0.29 0.04 0.00 0.00 0.05 0.01
13.4: 0.27 0.04 0.00 0.00 0.05 0.01
13.6: 0.27 0.04 0.00 0.00 0.05 0.00
13.8: 0.24 0.03 0.00 0.00 0.04 0.00

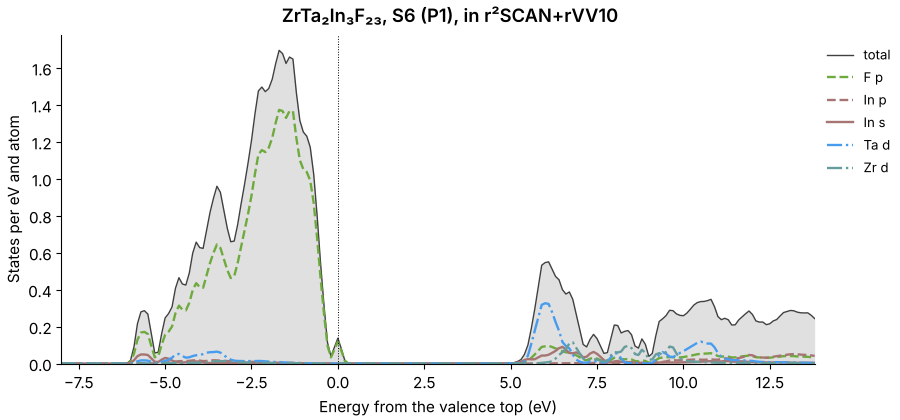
Density of states of S6, smeared by 0.1 eV. The gap on the k-mesh is 5.21 eV. The valence top has most weight on F p, and the conduction bottom on In s. No bands along a path were calculated for this cell of 58 atoms.

S66, an ordered state, has 58 atoms in the cell that was calculated.
Relaxed:
P1; a 5.443, b 9.588, c 15.782, α 81.9, β 82.8, γ 84.5
Zr 0.763 0.186 0.684
Zr 0.258 0.678 0.674
Ta 0.033 0.623 0.122
Ta 0.385 0.440 0.379
Ta 0.533 0.090 0.134
Ta 0.891 0.923 0.373
In 0.607 0.464 0.987
In 0.826 0.575 0.553
In 0.170 0.327 0.839
In 0.093 0.945 0.984
In 0.314 0.053 0.530
In 0.667 0.821 0.831
F 0.148 0.826 0.106
F 0.889 0.750 0.022
F 0.462 0.347 0.910
F 0.187 0.120 0.896
F 0.952 0.366 0.953
F 0.730 0.538 0.089
F 0.278 0.589 0.014
F 0.307 0.613 0.184
F 0.108 0.878 0.280
F 0.878 0.727 0.426
F 0.137 0.476 0.480
F 0.001 0.746 0.577
F 0.614 0.590 0.682
F 0.774 0.368 0.602
F 0.096 0.426 0.143
F 0.820 0.663 0.217
F 0.107 0.418 0.326
F 0.434 0.283 0.739
F 0.118 0.507 0.641
F 0.870 0.304 0.773
F 0.385 0.633 0.349
F 0.641 0.453 0.453
F 0.465 0.664 0.545
F 0.762 0.063 0.025
F 0.190 0.537 0.791
F 0.943 0.909 0.876
F 0.716 0.614 0.887
F 0.442 0.861 0.942
F 0.271 0.083 0.061
F 0.560 0.896 0.155
F 0.824 0.108 0.181
F 0.608 0.381 0.291
F 0.370 0.235 0.435
F 0.659 0.961 0.479
F 0.496 0.158 0.603
F 0.071 0.085 0.713
F 0.344 0.883 0.623
F 0.321 0.135 0.228
F 0.535 0.289 0.083
F 0.606 0.919 0.321
F 0.930 0.770 0.732
F 0.605 0.019 0.758
F 0.371 0.771 0.776
F 0.892 0.118 0.352
F 0.168 0.939 0.443
F 0.956 0.124 0.563
Zr has 7 or 8 F at 1.93–2.20 Å; Ta has 6 or 7 F at 1.84–2.08 Å; In has 6 to 8 F at 2.03–2.46 Å.
By those neighbours, no two Zr share an anion; no two Ta share an anion; the In polyhedra share corners with one another and form isolated groups and sheets. All the bonds between cations and anions together form sheets.
Volume 13.91 Å³/atom. Energy +11.1 meV/atom above DFT's lowest, where the learned potential had +4.2 above its own lowest of these.
On the final k-mesh, 4×3×2, the largest force is 0.029 eV/Å.
The gap is 5.37 eV, and direct to within 0.005 eV.
The valence top lies at k = (0.000, 0.333, 0.000) in the calculated cell's axes, and is 99% F p. Its inverse masses along x, y and z are 0.03, 0.01 and 0.00 per electron mass.
The conduction bottom lies at k = (0.000, 0.000, 0.000) in the calculated cell's axes, and is 62% In s, 15% F p, 11% F s and 8% Ta d. Its inverse masses along x, y and z are 1.28, 1.30 and 0.02 per electron mass.
The relaxation and the bands in r²SCAN+rVV10 took 7878 s on 16 CPU cores (AMD EPYC), not counting earlier runs of it.
In our DFT code, on that code's own k-mesh, r²SCAN without rVV10 gives a gap of 5.42 eV and the hybrid with 38.9% exact exchange 9.73 eV. That share is 1/ε∞, with ε∞ = 2.57 from r²SCAN's linear response for S218, since this one's own ε∞ wasn't calculated. Adding the shift gives 9.68 eV.

S906, an ordered state, has 29 atoms in the cell that was calculated.
Relaxed:
P1; a 7.382, b 7.593, c 7.963, α 89.9, β 63.6, γ 89.2
Zr 0.722 0.771 0.782
Ta 0.529 0.992 0.535
Ta 0.994 0.505 0.064
In 0.237 0.736 0.296
In 0.739 0.235 0.785
In 0.241 0.262 0.294
F 0.727 0.513 0.248
F 0.798 0.001 0.595
F 0.706 0.507 0.745
F 0.488 0.704 0.034
F 0.011 0.734 0.572
F 0.632 0.747 0.559
F 0.469 0.937 0.815
F 0.889 0.669 0.926
F 0.763 0.992 0.913
F 0.245 0.987 0.668
F 0.447 0.167 0.391
F 0.083 0.270 0.108
F 0.244 0.512 0.849
F 0.077 0.741 0.110
F 0.895 0.340 0.932
F 0.457 0.831 0.374
F 0.763 0.013 0.307
F 0.478 0.274 0.027
F 0.019 0.271 0.565
F 0.044 0.505 0.298
F 0.192 0.999 0.270
F 0.549 0.224 0.639
F 0.343 0.499 0.348
Zr has 8 F at 2.04–2.20 Å; Ta has 7 or 8 F at 1.86–2.24 Å; In has 7 F at 2.04–2.32 Å.
By those neighbours, no two Zr share an anion; no two Ta share an anion; the In polyhedra share corners and edges with one another and form sheets. All the bonds between cations and anions together form a three-dimensional network.
Volume 13.78 Å³/atom. Energy +17.6 meV/atom above DFT's lowest, where the learned potential had +17.6 above its own lowest of these.
On the final k-mesh, 4×3×3, the largest force is 0.026 eV/Å.
The gap is 5.62 eV, and direct to within 0.005 eV.
The valence top lies at Γ, and is 98% F p. Its inverse masses along x, y and z are 0.07, 0.00 and 0.12 per electron mass.
The conduction bottom lies at Γ, and is 67% In s, 13% F p, 10% F s and 4% Ta d. Its inverse masses along x, y and z are 0.95, 1.25 and 1.25 per electron mass.
The relaxation and the bands in r²SCAN+rVV10 took 3095 s on 16 CPU cores (AMD EPYC).
In our DFT code, on that code's own k-mesh, r²SCAN without rVV10 gives a gap of 5.68 eV and the hybrid with 38.9% exact exchange 10.06 eV. That share is 1/ε∞, with ε∞ = 2.57 from r²SCAN's linear response for S218, since this one's own ε∞ wasn't calculated. Adding the shift gives 10.01 eV.
